# The electronic structure of K6Rb6Tl6Hg7Au7F32, state by state

The nominal charges in K6Rb6Tl6Hg7Au7F32 are K +1, Rb +1, Tl +1, Hg +1, Au +1 and F -1. A search with a learned interatomic potential found its low states, of which a few were chosen to stand for the rest. The states were relaxed in DFT (VASP 6.6.1, r²SCAN+rVV10, PAW, a cutoff of 600 eV, no spin-orbit coupling and no U), keeping their symmetry. They were picked by the potential's energies, as the lowest states of the close polymorphs and of some unlike ones, with samples of the orderings, so some low states are left out. The relaxations used a coarser k-mesh than the final energies and bands. Spins started parallel, so other magnetic orders weren't tried here. A structure is given by its space group, its conventional cell in Å and degrees, and one atom of each site, with its Wyckoff position and fractional coordinates. Wave vectors and meshes refer to the primitive cell that was calculated, which isn't always the one printed. An atom's neighbours are those within 1.2 times the distance of its nearest, with each distance scaled by the two atoms' covalent radii, and any within the sum of those radii.

F1-1, one ordering of polymorph F1, has 64 atoms in the cell that was calculated.
Its relaxation, from the learned potential's structure, with the volume in Å³/atom, the pressure in GPa, the largest force in eV/Å and the energy in meV/atom above the last step's:
18.890 +1.56 0.423 +3.64
18.515 +2.26 0.431 +4.38
18.936 +0.65 0.257 +0.35
18.839 -0.03 0.311 -0.15
18.948 -0.15 0.086 -0.63
18.933 +0.06 0.080 -0.75
18.933 +0.06 0.100 +0.22
18.557 +0.71 0.123 +0.94
18.891 +0.03 0.054 +0.06
18.897 0.00 0.030 0.00
Relaxed:
P1; a 6.853, b 11.232, c 16.830, α 71.4, β 80.2, γ 85.5
K 0.306 0.493 0.866
K 0.422 0.155 0.927
K 0.624 0.711 0.405
K 0.359 0.820 0.039
K 0.365 0.870 0.814
K 0.596 0.993 0.545
Rb 0.411 0.332 0.629
Rb 0.893 0.733 0.730
Rb 0.913 0.761 0.960
Rb 0.970 0.525 0.559
Rb 0.092 0.864 0.467
Rb 0.867 0.374 0.797
Tl 0.440 0.659 0.642
Tl 0.790 0.059 0.784
Tl 0.146 0.684 0.270
Tl 0.828 0.395 0.010
Tl 0.782 0.319 0.441
Tl 0.083 0.100 0.589
Hg 0.728 0.920 0.164
Hg 0.935 0.079 0.018
Hg 0.302 0.280 0.384
Hg 0.239 0.060 0.183
Hg 0.333 0.497 0.074
Hg 0.775 0.577 0.180
Hg 0.579 0.065 0.310
Au 0.011 0.142 0.300
Au 0.401 0.501 0.245
Au 0.690 0.320 0.276
Au 0.390 0.268 0.205
Au 0.029 0.415 0.287
Au 0.049 0.327 0.137
Au 0.772 0.163 0.147
F 0.469 0.231 0.493
F 0.299 0.651 0.954
F 0.012 0.911 0.791
F 0.555 0.197 0.769
F 0.432 0.023 0.077
F 0.925 0.546 0.892
F 0.760 0.206 0.577
F 0.666 0.773 0.108
F 0.022 0.693 0.397
F 0.649 0.570 0.042
F 0.447 0.893 0.279
F 0.335 0.647 0.532
F 0.926 0.111 0.440
F 0.087 0.334 0.491
F 0.015 0.199 0.711
F 0.809 0.132 0.891
F 0.071 0.657 0.115
F 0.345 0.057 0.427
F 0.145 0.980 0.946
F 0.587 0.366 0.947
F 0.727 0.748 0.579
F 0.269 0.834 0.621
F 0.083 0.280 0.937
F 0.182 0.537 0.710
F 0.122 0.878 0.181
F 0.608 0.927 0.893
F 0.814 0.726 0.258
F 0.488 0.684 0.760
F 0.623 0.491 0.680
F 0.665 0.476 0.488
F 0.683 0.967 0.703
F 0.730 0.926 0.401
K has 5 to 8 F at 2.50–2.95 Å (uncounted ones from 3.01); Rb has 6 to 8 F at 2.66–3.21 Å (uncounted ones from 3.21); Tl has 3 to 6 F at 2.14–2.85 Å (uncounted ones from 2.85); Hg has 3 or 4 F at 2.15–2.67 Å (uncounted ones from 2.75); Au has 0 or 1 F at 2.25 Å.
By those neighbours, the K polyhedra share corners, edges and faces with one another and form chains; the Rb polyhedra share corners, edges and faces with one another and form chains; the Tl polyhedra share corners and faces with one another and form isolated groups; the Hg polyhedra share corners and edges with one another and form isolated groups and chains; no two Au share an anion. All the bonds between cations and anions together form isolated groups and a three-dimensional network.

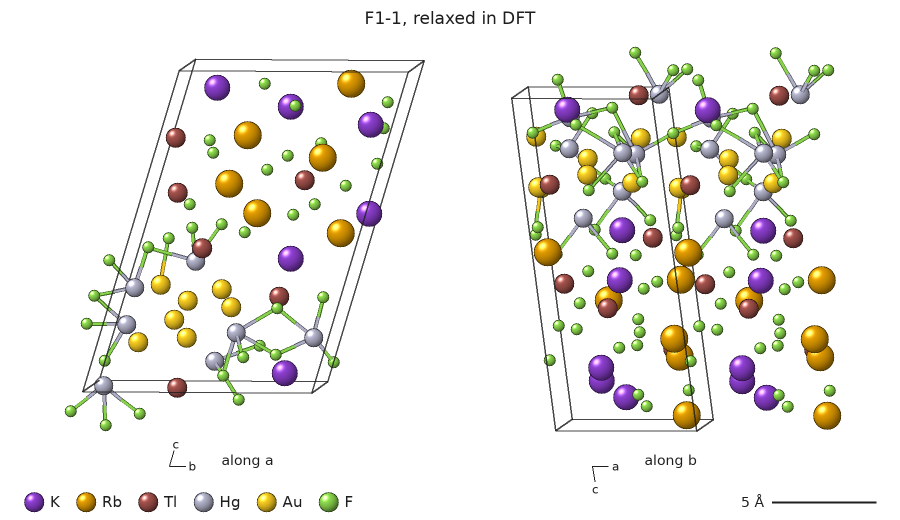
F1-1, relaxed in DFT, seen along a (left) and along b (right), with its conventional cell outlined. The bonds of Rb, K and Tl are left out.

Volume 18.90 Å³/atom. Energy 0.0 meV/atom above DFT's lowest, where the learned potential had 0.0 above its own lowest of these.
On the final k-mesh, 5×3×2, the largest force is 0.026 eV/Å.
It is a metal, with 0.048 states per eV and atom at the Fermi level, whose weight in the atoms' spheres is 25% F p, 24% Au d, 15% Tl s, 11% Hg s and 9% Au p.
The relaxation and the bands in r²SCAN+rVV10 took 16259 s on 60 CPU cores (AMD EPYC), not counting earlier runs of it.
The density of states per eV and atom, smeared by 0.1 eV, against the energy in eV from the Fermi level. An orbital's share counts only what lies in the atoms' spheres. Energies with no states are left out. Columns: total, F p, K d, Rb d, Au d, Hg d, Tl s.
-8.0: 0.05 0.00 0.00 0.00 0.00 0.01 0.00
-7.8: 0.06 0.00 0.00 0.00 0.01 0.02 0.00
-7.6: 0.22 0.02 0.00 0.00 0.02 0.09 0.01
-7.4: 0.41 0.04 0.00 0.00 0.04 0.21 0.01
-7.2: 0.65 0.06 0.00 0.00 0.06 0.37 0.01
-7.0: 0.89 0.11 0.00 0.00 0.06 0.51 0.03
-6.8: 0.96 0.14 0.00 0.00 0.05 0.52 0.05
-6.6: 0.89 0.11 0.00 0.00 0.04 0.52 0.04
-6.4: 0.82 0.06 0.00 0.00 0.04 0.55 0.02
-6.2: 0.65 0.05 0.00 0.00 0.04 0.43 0.02
-6.0: 0.51 0.05 0.00 0.00 0.04 0.30 0.01
-5.8: 0.44 0.06 0.00 0.00 0.08 0.19 0.01
-5.6: 0.51 0.09 0.00 0.00 0.11 0.14 0.02
-5.4: 0.49 0.10 0.00 0.00 0.13 0.10 0.01
-5.2: 0.44 0.11 0.00 0.00 0.14 0.06 0.01
-5.0: 0.48 0.13 0.00 0.00 0.18 0.05 0.00
-4.8: 0.53 0.18 0.00 0.00 0.17 0.04 0.00
-4.6: 1.02 0.48 0.00 0.00 0.23 0.04 0.00
-4.4: 0.87 0.38 0.00 0.00 0.22 0.04 0.00
-4.2: 0.83 0.34 0.00 0.00 0.24 0.04 0.00
-4.0: 0.85 0.37 0.00 0.00 0.23 0.04 0.00
-3.8: 1.23 0.66 0.00 0.00 0.24 0.04 0.00
-3.6: 1.92 1.18 0.00 0.00 0.25 0.06 0.00
-3.4: 2.26 1.44 0.00 0.00 0.29 0.06 0.00
-3.2: 2.30 1.49 0.00 0.00 0.30 0.07 0.00
-3.0: 2.03 1.32 0.00 0.00 0.26 0.08 0.00
-2.8: 1.75 1.08 0.00 0.00 0.28 0.08 0.00
-2.6: 1.07 0.57 0.00 0.00 0.25 0.07 0.00
-2.4: 0.60 0.22 0.00 0.00 0.24 0.06 0.00
-2.2: 0.35 0.09 0.00 0.00 0.18 0.03 0.00
-2.0: 0.22 0.05 0.00 0.00 0.10 0.02 0.00
-1.8: 0.20 0.06 0.00 0.00 0.05 0.01 0.02
-1.6: 0.16 0.05 0.00 0.00 0.03 0.01 0.02
-1.4: 0.15 0.04 0.00 0.00 0.03 0.01 0.02
-1.2: 0.11 0.03 0.00 0.00 0.02 0.01 0.01
-1.0: 0.04 0.01 0.00 0.00 0.01 0.00 0.00
-0.8: 0.11 0.02 0.00 0.00 0.02 0.00 0.01
-0.6: 0.12 0.02 0.00 0.00 0.02 0.00 0.01
-0.4: 0.07 0.01 0.00 0.00 0.01 0.00 0.01
-0.2: 0.06 0.01 0.00 0.00 0.01 0.00 0.01
0.0: 0.05 0.01 0.00 0.00 0.01 0.00 0.01
0.2: 0.02 0.00 0.00 0.00 0.00 0.00 0.00
0.4: 0.03 0.00 0.00 0.00 0.01 0.00 0.00
0.6: 0.03 0.00 0.00 0.00 0.01 0.00 0.00
0.8: 0.04 0.00 0.00 0.00 0.01 0.00 0.00
1.0: 0.02 0.00 0.00 0.00 0.00 0.00 0.00
1.2: 0.03 0.00 0.00 0.00 0.00 0.00 0.00
1.4: 0.12 0.02 0.00 0.00 0.01 0.00 0.01
1.6: 0.07 0.01 0.00 0.00 0.01 0.00 0.01
1.8: 0.14 0.02 0.00 0.00 0.01 0.00 0.02
2.0: 0.18 0.03 0.00 0.00 0.01 0.00 0.03
2.2: 0.28 0.06 0.00 0.00 0.01 0.01 0.07
2.4: 0.21 0.05 0.00 0.00 0.01 0.00 0.06
2.6: 0.11 0.02 0.00 0.00 0.01 0.00 0.01
2.8: 0.13 0.02 0.00 0.00 0.01 0.00 0.01
3.0: 0.11 0.01 0.00 0.00 0.01 0.00 0.01
3.2: 0.07 0.01 0.00 0.00 0.00 0.00 0.01
3.4: 0.04 0.00 0.00 0.00 0.00 0.00 0.00
3.6: 0.08 0.01 0.00 0.00 0.00 0.00 0.00
3.8: 0.11 0.01 0.00 0.00 0.01 0.00 0.00
4.0: 0.06 0.01 0.00 0.00 0.00 0.00 0.00
4.2: 0.21 0.02 0.00 0.00 0.01 0.00 0.00
4.4: 0.22 0.02 0.00 0.00 0.01 0.00 0.00
4.6: 0.14 0.01 0.00 0.00 0.01 0.00 0.00
4.8: 0.15 0.01 0.00 0.00 0.01 0.00 0.00
5.0: 0.19 0.02 0.00 0.00 0.01 0.00 0.01
5.2: 0.21 0.02 0.00 0.00 0.01 0.00 0.01
5.4: 0.17 0.01 0.00 0.00 0.01 0.00 0.00
5.6: 0.20 0.02 0.00 0.00 0.00 0.00 0.01
5.8: 0.25 0.02 0.00 0.00 0.01 0.00 0.01
6.0: 0.25 0.02 0.00 0.00 0.01 0.00 0.00
6.2: 0.23 0.02 0.00 0.01 0.01 0.00 0.00
6.4: 0.29 0.02 0.01 0.01 0.01 0.00 0.00
6.6: 0.28 0.02 0.01 0.01 0.01 0.00 0.00
6.8: 0.33 0.02 0.01 0.02 0.01 0.00 0.00
7.0: 0.39 0.03 0.02 0.03 0.01 0.00 0.00
7.2: 0.42 0.03 0.02 0.03 0.01 0.00 0.00
7.4: 0.45 0.03 0.02 0.05 0.01 0.00 0.00
7.6: 0.42 0.03 0.02 0.04 0.01 0.00 0.00
7.8: 0.37 0.02 0.02 0.04 0.01 0.00 0.00
8.0: 0.42 0.02 0.03 0.05 0.01 0.00 0.00
8.2: 0.46 0.03 0.04 0.05 0.01 0.00 0.00
8.4: 0.42 0.02 0.04 0.05 0.01 0.00 0.00
8.6: 0.47 0.03 0.05 0.05 0.01 0.00 0.00
8.8: 0.47 0.03 0.06 0.05 0.01 0.00 0.00
9.0: 0.51 0.03 0.08 0.05 0.01 0.00 0.00
9.2: 0.55 0.03 0.09 0.06 0.01 0.00 0.00

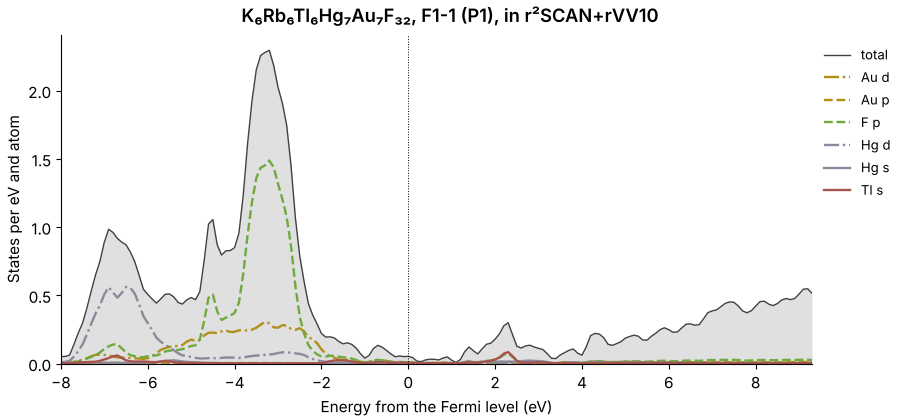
Density of states of F1-1, smeared by 0.1 eV. It is a metal. No bands along a path were calculated for this cell of 64 atoms.

F1-27, an ordering of polymorph F1, has 64 atoms in the cell that was calculated.
Its relaxation, from the learned potential's structure, with the volume in Å³/atom, the pressure in GPa, the largest force in eV/Å and the energy in meV/atom above the last step's:
18.890 +1.68 1.288 +12.29
18.515 +2.35 1.293 +12.32
18.853 +1.02 0.894 +5.36
18.743 +0.73 0.553 +2.05
18.754 +0.23 0.311 +0.60
18.754 +0.19 0.305 +0.61
19.131 -0.48 0.289 +1.28
18.805 -0.02 0.057 +0.07
18.791 0.00 0.048 +0.05
18.797 -0.02 0.015 0.00
Relaxed:
P1; a 6.913, b 11.206, c 16.693, α 70.9, β 79.9, γ 85.5
K 0.315 0.498 0.868
Rb 0.402 0.338 0.630
Rb 0.899 0.728 0.728
Rb 0.917 0.762 0.958
K 0.416 0.161 0.923
Rb 0.103 0.081 0.593
K 0.625 0.714 0.408
Rb 0.099 0.854 0.465
K 0.354 0.826 0.039
K 0.890 0.381 0.795
Rb 0.369 0.890 0.809
K 0.611 0.988 0.543
Tl 0.954 0.509 0.557
Tl 0.444 0.655 0.645
Tl 0.785 0.066 0.780
Tl 0.133 0.680 0.270
Tl 0.831 0.398 0.008
Tl 0.778 0.310 0.445
Hg 0.727 0.923 0.161
Hg 0.920 0.087 0.011
Hg 0.302 0.274 0.386
Hg 0.238 0.060 0.184
Hg 0.335 0.498 0.074
Hg 0.768 0.577 0.181
Hg 0.574 0.066 0.311
Au 0.003 0.143 0.300
Au 0.397 0.500 0.248
Au 0.686 0.319 0.279
Au 0.388 0.269 0.206
Au 0.027 0.413 0.288
Au 0.051 0.327 0.136
Au 0.773 0.166 0.147
F 0.459 0.223 0.500
F 0.302 0.656 0.956
F 0.008 0.919 0.783
F 0.503 0.158 0.768
F 0.429 0.028 0.076
F 0.933 0.550 0.889
F 0.754 0.214 0.580
F 0.661 0.774 0.108
F 0.012 0.674 0.405
F 0.652 0.570 0.041
F 0.446 0.895 0.281
F 0.340 0.640 0.535
F 0.937 0.106 0.445
F 0.083 0.341 0.485
F 0.005 0.207 0.713
F 0.795 0.154 0.882
F 0.064 0.658 0.117
F 0.349 0.047 0.433
F 0.135 0.986 0.943
F 0.601 0.370 0.941
F 0.724 0.743 0.574
F 0.277 0.836 0.621
F 0.080 0.285 0.932
F 0.192 0.536 0.719
F 0.120 0.879 0.182
F 0.627 0.932 0.898
F 0.808 0.729 0.259
F 0.500 0.688 0.759
F 0.622 0.483 0.691
F 0.677 0.478 0.488
F 0.712 0.967 0.693
F 0.749 0.929 0.396
K has 6 to 8 F at 2.51–3.07 Å (uncounted ones from 3.09); Rb has 7 to 9 F at 2.58–3.18 Å (uncounted ones from 3.26); Tl has 3 to 6 F at 2.14–2.87 Å (uncounted ones from 2.76); Hg has 2 to 4 F at 2.17–2.63 Å (uncounted ones from 2.66); Au has 0 or 1 F at 2.29 Å.
By those neighbours, the K polyhedra share corners, edges and faces with one another and form isolated groups and sheets; the Rb polyhedra share corners, edges and faces with one another and form sheets; the Tl polyhedra share corners and edges with one another and form isolated groups; the Hg polyhedra share corners and edges with one another and form isolated groups; no two Au share an anion. All the bonds between cations and anions together form isolated groups and a three-dimensional network.

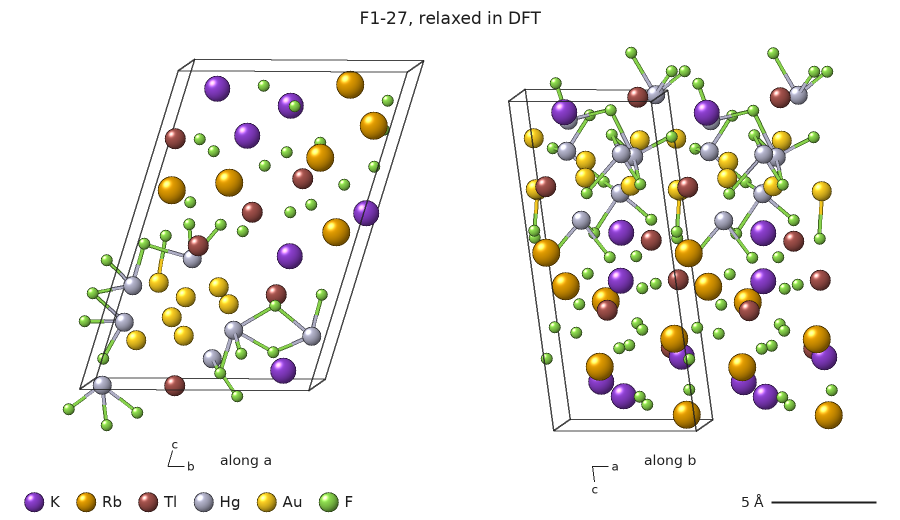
F1-27, relaxed in DFT, seen along a (left) and along b (right), with its conventional cell outlined. The bonds of Rb, K and Tl are left out.

Volume 18.80 Å³/atom. Energy +1.6 meV/atom above DFT's lowest, where the learned potential had +2.0 above its own lowest of these.
On the final k-mesh, 5×3×2, the largest force is 0.073 eV/Å.
It is a metal, with 0.055 states per eV and atom at the Fermi level, whose weight in the atoms' spheres is 26% F p, 24% Au d, 16% Tl s, 11% Hg s and 9% Au p.
The relaxation and the bands in r²SCAN+rVV10 took 12279 s on 60 CPU cores (AMD EPYC), not counting earlier runs of it.
The bands nearest the Fermi level, in eV from it:
Γ: -2.06 -1.83 -1.59 -1.56 -1.49 -1.16 -0.58 -0.50 0.47 0.63 1.38 1.64 1.96 2.09 2.31 2.43
X: -2.04 -1.70 -1.59 -1.57 -1.40 -1.16 -0.66 -0.44 0.40 0.65 1.40 1.50 1.99 2.12 2.28 2.38
Y: -2.06 -1.90 -1.83 -1.40 -1.29 -1.18 -0.91 -0.68 -0.19 1.43 1.90 2.11 2.22 2.33 2.46 2.49
Z: -2.06 -1.82 -1.59 -1.57 -1.48 -1.15 -0.58 -0.50 0.47 0.63 1.38 1.65 1.92 2.12 2.30 2.45
R: -2.04 -1.90 -1.89 -1.39 -1.27 -1.18 -0.83 -0.59 -0.14 1.50 1.74 2.00 2.23 2.32 2.34 2.46
T: -2.06 -1.90 -1.84 -1.40 -1.29 -1.18 -0.91 -0.68 -0.19 1.42 1.91 2.11 2.21 2.34 2.46 2.52
U: -2.04 -1.70 -1.59 -1.56 -1.41 -1.16 -0.66 -0.44 0.40 0.65 1.40 1.47 1.97 2.15 2.28 2.40
V: -2.04 -1.90 -1.89 -1.39 -1.26 -1.18 -0.83 -0.59 -0.14 1.51 1.74 2.00 2.24 2.31 2.36 2.48
0.2 of the way from Γ to X: -2.06 -1.82 -1.59 -1.56 -1.48 -1.16 -0.61 -0.48 0.47 0.63 1.38 1.64 1.95 2.09 2.31 2.43
0.4 of the way from Γ to X: -2.06 -1.78 -1.59 -1.56 -1.46 -1.15 -0.64 -0.45 0.45 0.64 1.39 1.62 1.93 2.09 2.30 2.42
0.6 of the way from Γ to X: -2.05 -1.74 -1.59 -1.56 -1.44 -1.16 -0.66 -0.44 0.43 0.64 1.39 1.57 1.94 2.10 2.29 2.40
0.8 of the way from Γ to X: -2.05 -1.71 -1.59 -1.56 -1.41 -1.16 -0.66 -0.44 0.41 0.65 1.40 1.52 1.97 2.12 2.29 2.39
0.2 of the way from Y to Γ: -2.04 -1.92 -1.80 -1.43 -1.31 -1.21 -0.81 -0.66 -0.16 1.43 1.89 2.06 2.17 2.32 2.40 2.47
0.4 of the way from Y to Γ: -2.03 -1.96 -1.76 -1.49 -1.35 -1.16 -0.74 -0.50 -0.08 1.32 1.64 1.92 2.08 2.28 2.37 2.49
0.6 of the way from Y to Γ: -2.02 -1.92 -1.78 -1.53 -1.38 -1.06 -0.72 -0.36 0.06 0.93 1.56 1.79 2.04 2.27 2.37 2.45
0.8 of the way from Y to Γ: -2.04 -1.82 -1.76 -1.55 -1.42 -1.08 -0.64 -0.43 0.28 0.72 1.48 1.67 1.97 2.19 2.30 2.43
0.2 of the way from Γ to Z: -2.06 -1.83 -1.59 -1.56 -1.49 -1.16 -0.58 -0.50 0.47 0.63 1.38 1.64 1.96 2.09 2.31 2.43
0.4 of the way from Γ to Z: -2.06 -1.83 -1.59 -1.56 -1.49 -1.16 -0.58 -0.50 0.47 0.63 1.38 1.64 1.95 2.10 2.31 2.43
0.6 of the way from Γ to Z: -2.06 -1.83 -1.59 -1.57 -1.49 -1.16 -0.58 -0.50 0.47 0.63 1.38 1.64 1.94 2.11 2.30 2.44
0.8 of the way from Γ to Z: -2.06 -1.83 -1.59 -1.57 -1.48 -1.15 -0.58 -0.50 0.47 0.63 1.38 1.65 1.93 2.12 2.30 2.44
0.2 of the way from R to Γ: -2.06 -1.93 -1.83 -1.43 -1.32 -1.14 -0.77 -0.57 -0.13 1.49 1.76 2.00 2.13 2.32 2.37 2.41
0.4 of the way from R to Γ: -2.04 -1.95 -1.75 -1.50 -1.34 -1.13 -0.66 -0.48 -0.09 1.31 1.68 1.93 2.06 2.22 2.37 2.42
0.6 of the way from R to Γ: -2.02 -1.92 -1.74 -1.54 -1.37 -1.09 -0.65 -0.37 0.05 0.91 1.63 1.77 2.06 2.27 2.33 2.42
0.8 of the way from R to Γ: -2.04 -1.81 -1.75 -1.55 -1.42 -1.08 -0.64 -0.42 0.28 0.71 1.51 1.66 2.00 2.15 2.31 2.42
0.2 of the way from Γ to T: -2.04 -1.82 -1.76 -1.55 -1.42 -1.08 -0.64 -0.43 0.28 0.72 1.48 1.67 1.98 2.18 2.29 2.42
0.4 of the way from Γ to T: -2.02 -1.92 -1.78 -1.53 -1.38 -1.06 -0.72 -0.36 0.06 0.92 1.56 1.79 2.06 2.27 2.37 2.44
0.6 of the way from Γ to T: -2.02 -1.96 -1.77 -1.49 -1.34 -1.16 -0.74 -0.50 -0.08 1.32 1.65 1.91 2.08 2.26 2.38 2.50
0.8 of the way from Γ to T: -2.04 -1.93 -1.80 -1.42 -1.31 -1.21 -0.81 -0.66 -0.16 1.42 1.89 2.05 2.16 2.33 2.39 2.51
0.2 of the way from U to Γ: -2.04 -1.71 -1.59 -1.56 -1.42 -1.16 -0.66 -0.44 0.41 0.65 1.40 1.49 1.95 2.15 2.29 2.40
0.4 of the way from U to Γ: -2.05 -1.73 -1.59 -1.56 -1.44 -1.15 -0.66 -0.44 0.43 0.64 1.39 1.55 1.92 2.14 2.31 2.40
0.6 of the way from U to Γ: -2.05 -1.77 -1.59 -1.56 -1.46 -1.15 -0.64 -0.45 0.45 0.64 1.39 1.61 1.91 2.12 2.31 2.42
0.8 of the way from U to Γ: -2.06 -1.81 -1.59 -1.56 -1.48 -1.16 -0.61 -0.48 0.47 0.63 1.38 1.64 1.94 2.10 2.31 2.43
0.2 of the way from Γ to V: -2.04 -1.81 -1.75 -1.55 -1.42 -1.09 -0.64 -0.42 0.28 0.72 1.51 1.66 1.99 2.15 2.31 2.42
0.4 of the way from Γ to V: -2.02 -1.92 -1.74 -1.53 -1.38 -1.09 -0.65 -0.37 0.05 0.91 1.63 1.78 2.04 2.27 2.34 2.42
0.6 of the way from Γ to V: -2.04 -1.95 -1.75 -1.51 -1.34 -1.13 -0.66 -0.48 -0.09 1.32 1.68 1.93 2.06 2.24 2.34 2.42
0.8 of the way from Γ to V: -2.06 -1.93 -1.83 -1.43 -1.31 -1.14 -0.77 -0.57 -0.13 1.50 1.76 2.00 2.14 2.31 2.37 2.40
The density of states per eV and atom, smeared by 0.1 eV, against the energy in eV from the Fermi level. An orbital's share counts only what lies in the atoms' spheres. Energies with no states are left out. Columns: total, K d, Rb d, Tl s, Hg d, Au d, F p.
-8.0: 0.05 0.00 0.00 0.00 0.01 0.00 0.00
-7.8: 0.05 0.00 0.00 0.00 0.01 0.00 0.00
-7.6: 0.18 0.00 0.00 0.01 0.07 0.02 0.01
-7.4: 0.33 0.00 0.00 0.01 0.17 0.03 0.03
-7.2: 0.60 0.00 0.00 0.01 0.34 0.06 0.05
-7.0: 0.79 0.00 0.00 0.02 0.47 0.07 0.08
-6.8: 0.99 0.00 0.00 0.04 0.57 0.05 0.13
-6.6: 0.92 0.00 0.00 0.06 0.49 0.04 0.14
-6.4: 0.89 0.00 0.00 0.03 0.58 0.04 0.08
-6.2: 0.68 0.00 0.00 0.02 0.46 0.04 0.05
-6.0: 0.49 0.00 0.00 0.01 0.31 0.03 0.05
-5.8: 0.45 0.00 0.00 0.01 0.22 0.06 0.06
-5.6: 0.45 0.00 0.00 0.01 0.16 0.10 0.06
-5.4: 0.47 0.00 0.00 0.01 0.10 0.13 0.08
-5.2: 0.43 0.00 0.00 0.01 0.06 0.13 0.10
-5.0: 0.54 0.00 0.00 0.01 0.06 0.18 0.14
-4.8: 0.46 0.00 0.00 0.01 0.04 0.16 0.14
-4.6: 0.75 0.00 0.00 0.00 0.04 0.22 0.30
-4.4: 1.01 0.00 0.00 0.00 0.04 0.23 0.47
-4.2: 0.95 0.00 0.00 0.00 0.04 0.24 0.42
-4.0: 0.87 0.00 0.00 0.00 0.04 0.24 0.38
-3.8: 0.98 0.00 0.00 0.00 0.04 0.24 0.47
-3.6: 1.66 0.00 0.00 0.00 0.05 0.25 0.98
-3.4: 2.13 0.00 0.00 0.00 0.06 0.28 1.32
-3.2: 2.23 0.00 0.00 0.00 0.06 0.31 1.42
-3.0: 2.23 0.00 0.00 0.00 0.08 0.26 1.48
-2.8: 1.80 0.00 0.00 0.00 0.09 0.28 1.12
-2.6: 1.34 0.00 0.00 0.00 0.07 0.24 0.78
-2.4: 0.79 0.00 0.00 0.00 0.06 0.24 0.37
-2.2: 0.49 0.00 0.00 0.00 0.04 0.19 0.18
-2.0: 0.28 0.00 0.00 0.00 0.02 0.13 0.07
-1.8: 0.16 0.00 0.00 0.01 0.01 0.06 0.04
-1.6: 0.15 0.00 0.00 0.01 0.01 0.05 0.04
-1.4: 0.19 0.00 0.00 0.03 0.01 0.03 0.06
-1.2: 0.13 0.00 0.00 0.02 0.01 0.02 0.03
-1.0: 0.07 0.00 0.00 0.01 0.00 0.01 0.01
-0.8: 0.10 0.00 0.00 0.01 0.00 0.02 0.02
-0.6: 0.12 0.00 0.00 0.01 0.00 0.02 0.02
-0.4: 0.08 0.00 0.00 0.01 0.00 0.02 0.01
-0.2: 0.06 0.00 0.00 0.01 0.00 0.01 0.01
0.0: 0.06 0.00 0.00 0.01 0.00 0.01 0.01
0.2: 0.02 0.00 0.00 0.00 0.00 0.00 0.00
0.4: 0.02 0.00 0.00 0.00 0.00 0.00 0.00
0.6: 0.03 0.00 0.00 0.00 0.00 0.01 0.00
0.8: 0.03 0.00 0.00 0.00 0.00 0.01 0.00
1.0: 0.03 0.00 0.00 0.00 0.00 0.01 0.00
1.2: 0.01 0.00 0.00 0.00 0.00 0.00 0.00
1.4: 0.10 0.00 0.00 0.01 0.00 0.01 0.01
1.6: 0.09 0.00 0.00 0.01 0.00 0.01 0.01
1.8: 0.12 0.00 0.00 0.01 0.00 0.01 0.02
2.0: 0.16 0.00 0.00 0.02 0.01 0.01 0.02
2.2: 0.22 0.00 0.00 0.05 0.00 0.01 0.04
2.4: 0.29 0.00 0.00 0.08 0.00 0.01 0.07
2.6: 0.14 0.00 0.00 0.02 0.00 0.01 0.02
2.8: 0.15 0.00 0.00 0.01 0.00 0.01 0.02
3.0: 0.10 0.00 0.00 0.01 0.00 0.01 0.01
3.2: 0.09 0.00 0.00 0.01 0.00 0.01 0.01
3.4: 0.03 0.00 0.00 0.00 0.00 0.00 0.00
3.6: 0.07 0.00 0.00 0.01 0.00 0.00 0.01
3.8: 0.11 0.00 0.00 0.00 0.00 0.01 0.01
4.0: 0.06 0.00 0.00 0.00 0.00 0.00 0.00
4.2: 0.16 0.00 0.00 0.00 0.00 0.01 0.01
4.4: 0.15 0.00 0.00 0.00 0.00 0.01 0.01
4.6: 0.11 0.00 0.00 0.00 0.00 0.00 0.01
4.8: 0.16 0.00 0.00 0.00 0.00 0.01 0.01
5.0: 0.23 0.00 0.00 0.01 0.00 0.01 0.02
5.2: 0.24 0.00 0.00 0.01 0.00 0.01 0.02
5.4: 0.26 0.00 0.00 0.01 0.00 0.01 0.02
5.6: 0.21 0.00 0.00 0.00 0.00 0.00 0.02
5.8: 0.21 0.00 0.00 0.00 0.00 0.01 0.02
6.0: 0.26 0.00 0.01 0.00 0.00 0.01 0.02
6.2: 0.23 0.00 0.01 0.00 0.00 0.01 0.02
6.4: 0.26 0.01 0.01 0.00 0.00 0.01 0.02
6.6: 0.33 0.01 0.02 0.00 0.00 0.01 0.02
6.8: 0.35 0.01 0.02 0.00 0.00 0.01 0.02
7.0: 0.33 0.01 0.02 0.00 0.00 0.01 0.02
7.2: 0.30 0.01 0.01 0.00 0.00 0.01 0.02
7.4: 0.35 0.02 0.02 0.00 0.00 0.01 0.02
7.6: 0.40 0.02 0.03 0.00 0.00 0.01 0.03
7.8: 0.37 0.03 0.03 0.00 0.00 0.01 0.02
8.0: 0.36 0.03 0.03 0.00 0.00 0.01 0.02
8.2: 0.41 0.03 0.04 0.00 0.00 0.01 0.02
8.4: 0.44 0.04 0.05 0.00 0.00 0.01 0.03
8.6: 0.45 0.05 0.06 0.00 0.00 0.01 0.03
8.8: 0.50 0.06 0.06 0.00 0.00 0.01 0.03
9.0: 0.56 0.08 0.07 0.00 0.00 0.01 0.03
9.2: 0.59 0.09 0.08 0.00 0.00 0.01 0.03
9.4: 0.57 0.09 0.07 0.00 0.00 0.01 0.03
9.6: 0.54 0.09 0.07 0.00 0.00 0.01 0.03
9.8: 0.57 0.10 0.08 0.00 0.00 0.01 0.03
10.0: 0.57 0.10 0.08 0.00 0.00 0.01 0.03
10.2: 0.58 0.11 0.09 0.00 0.00 0.01 0.03
10.4: 0.60 0.12 0.09 0.00 0.00 0.01 0.03
10.6: 0.61 0.13 0.10 0.00 0.00 0.01 0.03
10.8: 0.64 0.15 0.10 0.00 0.00 0.01 0.03
11.0: 0.68 0.17 0.11 0.00 0.00 0.01 0.03
11.2: 0.67 0.19 0.10 0.00 0.00 0.01 0.03
11.4: 0.71 0.22 0.10 0.00 0.00 0.01 0.03
11.6: 0.72 0.22 0.11 0.00 0.00 0.01 0.03
11.8: 0.67 0.19 0.10 0.00 0.00 0.01 0.03
12.0: 0.58 0.14 0.09 0.00 0.00 0.01 0.02
12.2: 0.58 0.12 0.09 0.00 0.00 0.01 0.02
12.4: 0.53 0.09 0.08 0.00 0.00 0.01 0.02
12.6: 0.46 0.07 0.06 0.00 0.00 0.01 0.02
12.8: 0.46 0.07 0.06 0.00 0.00 0.01 0.02
13.0: 0.46 0.06 0.05 0.00 0.00 0.01 0.02

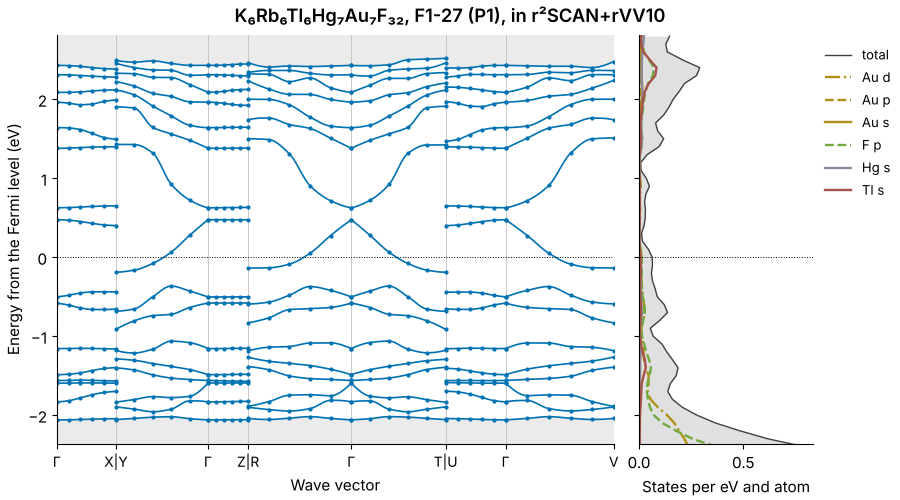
Bands and density of states of F1-27, in its cell of 64 atoms. It is a metal. Dots are calculated levels and lines join them in order of energy; only 16 bands round the Fermi level were kept, and any others lie in the grey areas.

F1-453, an ordering of polymorph F1, has 64 atoms in the cell that was calculated.
Relaxed:
P1; a 6.895, b 11.190, c 16.744, α 71.5, β 80.2, γ 85.4
Rb 0.332 0.498 0.856
K 0.890 0.738 0.725
Rb 0.922 0.757 0.955
Rb 0.970 0.509 0.563
K 0.416 0.156 0.927
Rb 0.089 0.091 0.591
K 0.633 0.710 0.407
K 0.086 0.860 0.466
K 0.349 0.822 0.041
K 0.892 0.377 0.797
Rb 0.367 0.900 0.805
Rb 0.604 0.981 0.545
Tl 0.442 0.330 0.627
Tl 0.430 0.658 0.637
Tl 0.791 0.060 0.787
Tl 0.157 0.685 0.274
Tl 0.845 0.396 0.009
Tl 0.761 0.586 0.179
Hg 0.775 0.320 0.441
Hg 0.726 0.924 0.164
Hg 0.921 0.084 0.015
Hg 0.328 0.283 0.390
Hg 0.233 0.057 0.188
Hg 0.343 0.490 0.072
Hg 0.566 0.059 0.309
Au 0.018 0.145 0.306
Au 0.396 0.498 0.245
Au 0.692 0.310 0.284
Au 0.391 0.268 0.208
Au 0.030 0.410 0.292
Au 0.052 0.323 0.141
Au 0.771 0.166 0.149
F 0.448 0.213 0.511
F 0.312 0.652 0.958
F 0.002 0.905 0.789
F 0.515 0.163 0.770
F 0.424 0.024 0.079
F 0.924 0.546 0.888
F 0.753 0.234 0.584
F 0.672 0.782 0.101
F 0.024 0.697 0.399
F 0.662 0.568 0.044
F 0.446 0.879 0.276
F 0.323 0.662 0.524
F 0.937 0.098 0.446
F 0.093 0.342 0.478
F 0.006 0.199 0.720
F 0.794 0.151 0.887
F 0.057 0.649 0.115
F 0.340 0.046 0.426
F 0.132 0.982 0.945
F 0.605 0.362 0.950
F 0.722 0.730 0.570
F 0.243 0.834 0.619
F 0.081 0.282 0.934
F 0.158 0.556 0.706
F 0.113 0.878 0.182
F 0.623 0.929 0.901
F 0.816 0.720 0.257
F 0.505 0.709 0.742
F 0.604 0.487 0.696
F 0.647 0.480 0.492
F 0.717 0.970 0.696
F 0.757 0.929 0.388
K has 7 F at 2.51–3.04 Å; Rb has 6 to 8 F at 2.58–3.15 Å (uncounted ones from 3.12); Tl has 3 to 6 F at 2.13–2.78 Å; Hg has 2 to 5 F at 2.15–2.69 Å (uncounted ones from 2.71); Au has 0 to 4 F at 2.21–3.65 Å (uncounted ones from 2.95).
By those neighbours, the K polyhedra share corners, edges and faces with one another and form chains; the Rb polyhedra share corners, edges and faces with one another and form sheets; the Tl polyhedra share corners with one another and form isolated groups; the Hg polyhedra share corners and edges with one another and form isolated groups and chains; the Au polyhedra share corners with one another and form isolated groups. All the bonds between cations and anions together form isolated groups and a three-dimensional network.
Volume 18.85 Å³/atom. Energy +8.4 meV/atom above DFT's lowest, where the learned potential had +8.2 above its own lowest of these.
On the final k-mesh, 5×3×2, the largest force is 0.075 eV/Å.
It is a metal, with 0.055 states per eV and atom at the Fermi level, whose weight in the atoms' spheres is 25% F p, 24% Au d, 12% Hg s, 12% Tl s and 10% Au p.
The relaxation and the bands in r²SCAN+rVV10 took 20189 s on 60 CPU cores (Intel(R) Xeon(R) Processor), not counting earlier runs of it.

F1-76, an ordering of polymorph F1, has 64 atoms in the cell that was calculated.
Its relaxation, from the learned potential's structure, with the volume in Å³/atom, the pressure in GPa, the largest force in eV/Å and the energy in meV/atom above the last step's:
18.890 +1.79 0.779 +11.41
18.890 +1.79 0.777 +11.41
18.515 +2.45 0.786 +11.88
18.865 +1.38 0.589 +6.10
18.865 +1.38 0.589 +6.10
19.245 +0.72 0.572 +6.84
18.861 +0.83 0.371 +2.04
18.873 +0.23 0.128 -0.16
18.859 +0.04 0.063 -0.72
18.860 -0.07 0.086 -0.77
18.860 -0.04 0.087 +0.25
19.240 -0.68 0.104 +0.84
18.893 +0.03 0.062 +0.07
18.928 -0.03 0.022 0.00
Relaxed:
P1; a 6.900, b 11.208, c 16.796, α 71.8, β 79.1, γ 84.8
K 0.437 0.332 0.634
Rb 0.869 0.727 0.730
Rb 0.918 0.761 0.957
Rb 0.967 0.525 0.559
Rb 0.421 0.160 0.930
K 0.100 0.094 0.581
K 0.628 0.709 0.407
Rb 0.099 0.867 0.456
K 0.366 0.813 0.040
Rb 0.868 0.369 0.795
K 0.354 0.890 0.813
K 0.601 0.996 0.545
Tl 0.320 0.501 0.861
Tl 0.422 0.668 0.637
Tl 0.798 0.057 0.778
Tl 0.140 0.680 0.268
Tl 0.848 0.396 0.013
Tl 0.769 0.314 0.447
Hg 0.730 0.918 0.166
Hg 0.925 0.074 0.017
Hg 0.309 0.289 0.388
Hg 0.244 0.057 0.187
Hg 0.346 0.490 0.071
Hg 0.776 0.574 0.179
Hg 0.577 0.067 0.314
Au 0.014 0.148 0.302
Au 0.400 0.499 0.242
Au 0.688 0.321 0.285
Au 0.402 0.266 0.207
Au 0.028 0.416 0.289
Au 0.062 0.324 0.140
Au 0.791 0.158 0.153
F 0.442 0.232 0.508
F 0.307 0.647 0.951
F 0.013 0.905 0.782
F 0.573 0.203 0.764
F 0.440 0.011 0.084
F 0.937 0.546 0.891
F 0.754 0.203 0.580
F 0.671 0.772 0.108
F 0.016 0.688 0.397
F 0.651 0.573 0.040
F 0.447 0.894 0.283
F 0.325 0.654 0.526
F 0.928 0.108 0.443
F 0.069 0.339 0.486
F 0.036 0.185 0.709
F 0.823 0.125 0.887
F 0.071 0.654 0.113
F 0.342 0.063 0.434
F 0.146 0.970 0.948
F 0.602 0.367 0.956
F 0.711 0.750 0.576
F 0.254 0.848 0.611
F 0.057 0.273 0.936
F 0.166 0.546 0.700
F 0.120 0.877 0.185
F 0.616 0.926 0.888
F 0.810 0.724 0.259
F 0.453 0.704 0.754
F 0.606 0.501 0.683
F 0.655 0.473 0.495
F 0.680 0.965 0.701
F 0.728 0.926 0.402
K has 5 to 8 F at 2.49–2.97 Å; Rb has 7 or 8 F at 2.62–3.15 Å; Tl has 3 to 6 F at 2.14–2.96 Å (uncounted ones from 2.83); Hg has 3 or 4 F at 2.14–2.68 Å (uncounted ones from 2.75); Au has 0 or 1 F at 2.24 Å; Tl–Au contacts of 2.67 Å.
By those neighbours, the K polyhedra share corners, edges and faces with one another and form sheets; the Rb polyhedra share corners, edges and faces with one another and form sheets; the Tl polyhedra share corners and edges with one another and form isolated groups and chains; the Hg polyhedra share corners and edges with one another and form isolated groups and chains; no two Au share an anion. All the bonds between cations and anions together form isolated groups and a three-dimensional network.

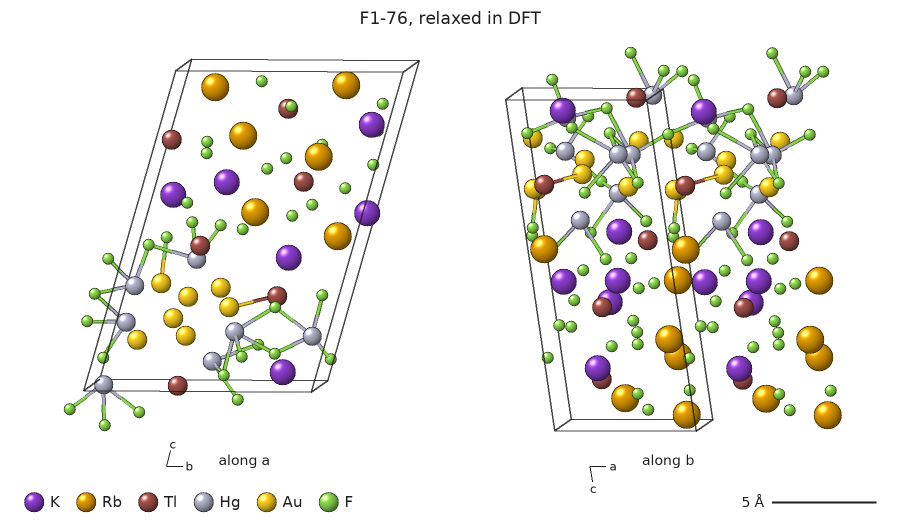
F1-76, relaxed in DFT, seen along a (left) and along b (right), with its conventional cell outlined. The bonds of Rb, K and Tl are left out.

Volume 18.93 Å³/atom. Energy +3.6 meV/atom above DFT's lowest, where the learned potential had +3.3 above its own lowest of these.
On the final k-mesh, 5×3×2, the largest force is 0.038 eV/Å.
It is a metal, with 0.050 states per eV and atom at the Fermi level, whose weight in the atoms' spheres is 25% F p, 25% Au d, 14% Tl s, 11% Hg s and 10% Au p.
The relaxation and the bands in r²SCAN+rVV10 took 14445 s on 60 CPU cores (AMD EPYC), not counting earlier runs of it.
The density of states per eV and atom, smeared by 0.1 eV, against the energy in eV from the Fermi level. An orbital's share counts only what lies in the atoms' spheres. Energies with no states are left out. Columns: total, Tl s, K d, Rb d, Hg d, Au d, F p.
-8.0: 0.06 0.00 0.00 0.00 0.01 0.00 0.00
-7.8: 0.05 0.00 0.00 0.00 0.01 0.00 0.00
-7.6: 0.14 0.01 0.00 0.00 0.05 0.01 0.01
-7.4: 0.34 0.01 0.00 0.00 0.17 0.03 0.03
-7.2: 0.53 0.01 0.00 0.00 0.29 0.05 0.05
-7.0: 0.76 0.02 0.00 0.00 0.43 0.06 0.09
-6.8: 1.07 0.06 0.00 0.00 0.58 0.06 0.15
-6.6: 0.85 0.04 0.00 0.00 0.48 0.04 0.11
-6.4: 0.88 0.02 0.00 0.00 0.57 0.04 0.08
-6.2: 0.71 0.01 0.00 0.00 0.49 0.04 0.05
-6.0: 0.54 0.01 0.00 0.00 0.34 0.03 0.05
-5.8: 0.44 0.01 0.00 0.00 0.23 0.05 0.06
-5.6: 0.44 0.01 0.00 0.00 0.15 0.10 0.06
-5.4: 0.55 0.02 0.00 0.00 0.12 0.14 0.11
-5.2: 0.54 0.01 0.00 0.00 0.08 0.15 0.13
-5.0: 0.46 0.00 0.00 0.00 0.05 0.16 0.13
-4.8: 0.50 0.00 0.00 0.00 0.04 0.16 0.17
-4.6: 0.80 0.00 0.00 0.00 0.04 0.21 0.34
-4.4: 0.92 0.00 0.00 0.00 0.04 0.22 0.42
-4.2: 0.84 0.00 0.00 0.00 0.04 0.24 0.35
-4.0: 0.91 0.00 0.00 0.00 0.05 0.24 0.40
-3.8: 1.16 0.00 0.00 0.00 0.04 0.25 0.60
-3.6: 1.66 0.00 0.00 0.00 0.05 0.24 0.98
-3.4: 2.08 0.00 0.00 0.00 0.06 0.26 1.31
-3.2: 2.19 0.00 0.00 0.00 0.07 0.31 1.39
-3.0: 2.08 0.00 0.00 0.00 0.07 0.27 1.35
-2.8: 1.94 0.00 0.00 0.00 0.09 0.28 1.23
-2.6: 1.27 0.00 0.00 0.00 0.07 0.25 0.73
-2.4: 0.75 0.00 0.00 0.00 0.07 0.25 0.33
-2.2: 0.50 0.00 0.00 0.00 0.04 0.21 0.18
-2.0: 0.27 0.00 0.00 0.00 0.02 0.13 0.07
-1.8: 0.16 0.01 0.00 0.00 0.01 0.06 0.04
-1.6: 0.19 0.02 0.00 0.00 0.01 0.05 0.06
-1.4: 0.17 0.03 0.00 0.00 0.01 0.03 0.05
-1.2: 0.11 0.01 0.00 0.00 0.01 0.02 0.03
-1.0: 0.09 0.01 0.00 0.00 0.00 0.02 0.02
-0.8: 0.10 0.01 0.00 0.00 0.00 0.02 0.02
-0.6: 0.11 0.01 0.00 0.00 0.00 0.02 0.02
-0.4: 0.09 0.01 0.00 0.00 0.00 0.02 0.02
-0.2: 0.07 0.01 0.00 0.00 0.00 0.01 0.01
0.0: 0.05 0.01 0.00 0.00 0.00 0.01 0.01
0.2: 0.02 0.00 0.00 0.00 0.00 0.00 0.00
0.4: 0.02 0.00 0.00 0.00 0.00 0.00 0.00
0.6: 0.03 0.00 0.00 0.00 0.00 0.01 0.00
0.8: 0.02 0.00 0.00 0.00 0.00 0.00 0.00
1.0: 0.05 0.00 0.00 0.00 0.00 0.01 0.01
1.2: 0.01 0.00 0.00 0.00 0.00 0.00 0.00
1.4: 0.11 0.01 0.00 0.00 0.00 0.01 0.01
1.6: 0.07 0.01 0.00 0.00 0.00 0.01 0.01
1.8: 0.10 0.01 0.00 0.00 0.00 0.01 0.01
2.0: 0.19 0.03 0.00 0.00 0.01 0.02 0.03
2.2: 0.26 0.07 0.00 0.00 0.00 0.01 0.06
2.4: 0.22 0.06 0.00 0.00 0.00 0.01 0.05
2.6: 0.13 0.02 0.00 0.00 0.00 0.01 0.02
2.8: 0.15 0.01 0.00 0.00 0.00 0.01 0.02
3.0: 0.13 0.01 0.00 0.00 0.00 0.01 0.02
3.2: 0.09 0.01 0.00 0.00 0.00 0.01 0.01
3.4: 0.01 0.00 0.00 0.00 0.00 0.00 0.00
3.6: 0.07 0.01 0.00 0.00 0.00 0.00 0.01
3.8: 0.11 0.00 0.00 0.00 0.00 0.01 0.01
4.0: 0.06 0.00 0.00 0.00 0.00 0.00 0.01
4.2: 0.14 0.00 0.00 0.00 0.00 0.01 0.01
4.4: 0.19 0.00 0.00 0.00 0.00 0.01 0.01
4.6: 0.17 0.00 0.00 0.00 0.00 0.01 0.01
4.8: 0.21 0.00 0.00 0.00 0.00 0.01 0.02
5.0: 0.20 0.01 0.00 0.00 0.00 0.01 0.02
5.2: 0.23 0.01 0.00 0.00 0.00 0.01 0.02
5.4: 0.17 0.00 0.00 0.00 0.00 0.01 0.01
5.6: 0.18 0.00 0.00 0.00 0.00 0.00 0.01
5.8: 0.25 0.01 0.00 0.00 0.00 0.01 0.02
6.0: 0.24 0.00 0.00 0.01 0.00 0.01 0.02
6.2: 0.22 0.00 0.00 0.01 0.00 0.00 0.02
6.4: 0.26 0.00 0.01 0.01 0.00 0.01 0.02
6.6: 0.30 0.00 0.01 0.01 0.00 0.01 0.02
6.8: 0.30 0.00 0.01 0.02 0.00 0.01 0.02
7.0: 0.35 0.00 0.01 0.02 0.00 0.01 0.02
7.2: 0.38 0.00 0.02 0.03 0.00 0.01 0.02
7.4: 0.42 0.00 0.02 0.04 0.00 0.01 0.03
7.6: 0.45 0.00 0.02 0.05 0.00 0.01 0.03
7.8: 0.40 0.00 0.02 0.04 0.00 0.01 0.02
8.0: 0.39 0.00 0.03 0.04 0.00 0.01 0.02
8.2: 0.45 0.00 0.03 0.05 0.00 0.01 0.03
8.4: 0.43 0.00 0.04 0.05 0.00 0.01 0.02
8.6: 0.47 0.00 0.05 0.05 0.00 0.01 0.03
8.8: 0.47 0.00 0.06 0.05 0.00 0.01 0.03
9.0: 0.49 0.00 0.07 0.06 0.00 0.01 0.03
9.2: 0.55 0.00 0.09 0.06 0.00 0.01 0.03
9.4: 0.46 0.00 0.08 0.06 0.00 0.01 0.02

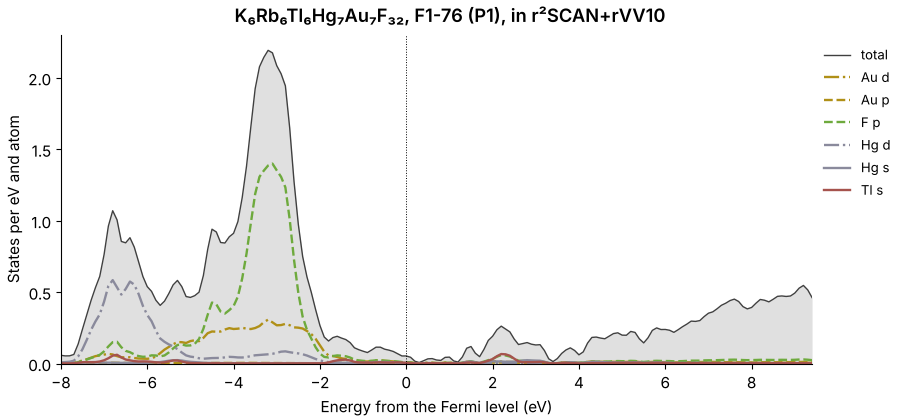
Density of states of F1-76, smeared by 0.1 eV. It is a metal. No bands along a path were calculated for this cell of 64 atoms.

F1-SQS, a special quasirandom structure of polymorph F1, has 64 atoms in the cell that was calculated.
The relaxation didn't finish. Its last structure:
P1; a 6.822, b 12.172, c 16.587, α 88.7, β 78.4, γ 89.1
K 0.254 0.709 0.032
K 0.905 0.011 0.315
K 0.715 0.827 0.197
K 0.264 0.931 0.851
K 0.981 0.165 0.535
K 0.339 0.340 0.947
Rb 0.765 0.803 0.758
Rb 0.889 0.493 0.096
Rb 0.543 0.321 0.473
Rb 0.425 0.934 0.424
Rb 0.001 0.088 0.013
Rb 0.048 0.537 0.518
Tl 0.395 0.472 0.232
Tl 0.597 0.643 0.397
Tl 0.905 0.845 0.522
Tl 0.185 0.605 0.831
Tl 0.380 0.054 0.646
Tl 0.292 0.385 0.690
Hg 0.386 0.159 0.293
Hg 0.117 0.705 0.293
Hg 0.381 0.708 0.612
Hg 0.752 0.830 0.973
Hg 0.693 0.124 0.827
Hg 0.740 0.296 0.723
Hg 0.861 0.335 0.913
Au 0.106 0.309 0.346
Au 0.558 0.217 0.076
Au 0.301 0.956 0.135
Au 0.192 0.266 0.191
Au 0.690 0.572 0.894
Au 0.539 0.495 0.773
Au 0.935 0.477 0.761
F 0.600 0.141 0.379
F 0.671 0.635 0.015
F 0.078 0.852 0.203
F 0.540 0.002 0.256
F 0.356 0.126 0.910
F 0.129 0.603 0.191
F 0.136 0.074 0.406
F 0.508 0.811 0.914
F 0.035 0.724 0.623
F 0.176 0.531 0.964
F 0.570 0.991 0.740
F 0.714 0.673 0.511
F 0.210 0.290 0.589
F 0.939 0.350 0.460
F 0.084 0.072 0.166
F 0.568 0.052 0.070
F 0.059 0.757 0.898
F 0.626 0.198 0.610
F 0.955 0.864 0.051
F 0.085 0.296 0.082
F 0.329 0.712 0.474
F 0.743 0.798 0.355
F 0.551 0.381 0.074
F 0.885 0.564 0.357
F 0.864 0.980 0.880
F 0.485 0.826 0.100
F 0.361 0.763 0.739
F 0.485 0.675 0.281
F 0.424 0.498 0.392
F 0.389 0.526 0.586
F 0.126 0.832 0.373
F 0.523 0.878 0.576
K has 4 to 7 F at 2.47–2.93 Å; Rb has 5 to 7 F at 2.64–3.19 Å; Tl has 2 to 6 F at 2.15–2.87 Å; Hg has 0 to 6 F at 2.06–2.58 Å (uncounted ones from 2.50); Au has 0 to 4 F at 2.00–2.25 Å; Au–Au contacts of 2.58 Å.
By those neighbours, the K polyhedra share corners, edges and faces with one another and form sheets; the Rb polyhedra share corners and edges with one another and form sheets; the Tl polyhedra share corners and edges with one another and form isolated groups; the Hg polyhedra share corners with one another and form isolated groups; the Au polyhedra share corners with one another and form isolated groups. All the bonds between cations and anions together form isolated groups and a three-dimensional network.
Volume 21.07 Å³/atom. Energy +152.4 meV/atom above DFT's lowest, where the learned potential had +158.4 above its own lowest of these.
On the final k-mesh, 4×2×2, the largest force is 0.338 eV/Å.
The gap is 0.06 eV, and the smallest direct one 0.07 eV.
The valence top lies at k = (0.250, 0.000, 0.000) in the calculated cell's axes in the up spin, and is 22% Au d, 16% F p, 13% Tl s, 12% Au s and 9% Hg s. Its inverse masses along x, y and z are 11.79, -0.01 and 0.03 per electron mass.
The conduction bottom lies at k = (0.500, 0.500, 0.000) in the calculated cell's axes in the up spin, and is 63% Au d and 30% F p. Its inverse masses along x, y and z are 0.05, 0.05 and 0.01 per electron mass.
The net moment's size is 0.99 μB for the 64 atoms, with F -0.12 to 0.00 and Au -0.58 to 0.00 in the atoms' spheres.
The relaxation and the bands in r²SCAN+rVV10 took 14389 s on 60 CPU cores (AMD EPYC), not counting earlier runs of it.

S103, an ordered state, has 64 atoms in the cell that was calculated.
Its relaxation, from the learned potential's structure, with the volume in Å³/atom, the pressure in GPa, the largest force in eV/Å and the energy in meV/atom above the last step's:
18.923 +1.62 0.449 +4.35
19.304 +0.90 0.435 +4.54
18.993 +0.68 0.209 +0.95
19.038 -0.02 0.105 +0.22
19.072 -0.16 0.064 +0.10
19.072 -0.08 0.065 +0.10
19.456 -0.78 0.062 +0.85
19.072 +0.01 0.045 +0.05
19.082 -0.02 0.015 0.00
Relaxed:
P1; a 6.924, b 11.235, c 16.876, α 107.1, β 101.7, γ 92.6
K 0.843 0.497 0.144
K 0.424 0.120 0.427
K 0.890 0.746 0.593
K 0.343 0.914 0.577
K 0.591 0.792 0.965
K 0.853 0.994 0.467
Rb 0.938 0.327 0.363
Rb 0.345 0.740 0.288
Rb 0.134 0.757 0.037
Rb 0.408 0.536 0.459
Rb 0.332 0.385 0.210
Rb 0.813 0.865 0.202
Tl 0.633 0.120 0.064
Tl 0.871 0.660 0.365
Tl 0.396 0.057 0.212
Tl 0.529 0.720 0.733
Tl 0.203 0.409 0.991
Tl 0.838 0.373 0.574
Hg 0.045 0.926 0.830
Hg 0.038 0.092 0.979
Hg 0.352 0.276 0.618
Hg 0.484 0.042 0.809
Hg 0.673 0.496 0.932
Hg 0.063 0.596 0.809
Hg 0.862 0.116 0.701
Au 0.590 0.255 0.945
Au 0.375 0.510 0.746
Au 0.082 0.337 0.735
Au 0.457 0.287 0.789
Au 0.716 0.415 0.722
Au 0.862 0.303 0.853
Au 0.181 0.173 0.857
F 0.134 0.385 0.542
F 0.776 0.652 0.054
F 0.191 0.905 0.203
F 0.667 0.174 0.217
F 0.663 0.956 0.712
F 0.187 0.553 0.112
F 0.791 0.212 0.459
F 0.222 0.789 0.891
F 0.521 0.723 0.603
F 0.365 0.571 0.955
F 0.271 0.859 0.729
F 0.103 0.700 0.477
F 0.619 0.106 0.583
F 0.496 0.342 0.523
F 0.278 0.203 0.297
F 0.283 0.137 0.110
F 0.835 0.650 0.889
F 0.201 0.105 0.523
F 0.897 0.976 0.049
F 0.497 0.375 0.072
F 0.662 0.762 0.434
F 0.020 0.831 0.355
F 0.967 0.279 0.063
F 0.078 0.536 0.301
F 0.886 0.745 0.745
F 0.492 0.930 0.102
F 0.652 0.895 0.855
F 0.689 0.664 0.244
F 0.668 0.492 0.331
F 0.805 0.512 0.506
F 0.571 0.982 0.306
F 0.998 0.974 0.616
K has 6 or 7 F at 2.49–2.98 Å (uncounted ones from 3.06); Rb has 6 to 8 F at 2.63–3.14 Å (uncounted ones from 3.20); Tl has 3 to 6 F at 2.13–2.86 Å (uncounted ones from 2.81); Hg has 3 F at 2.16–2.52 Å; Au has 0 or 1 F at 2.40 Å; Tl–Au contacts of 2.63 Å.
By those neighbours, the K polyhedra share corners, edges and faces with one another and form isolated groups and chains; the Rb polyhedra share corners and edges with one another and form chains; the Tl polyhedra share faces with one another and form isolated groups; the Hg polyhedra share corners and edges with one another and form isolated groups; no two Au share an anion. All the bonds between cations and anions together form isolated groups and a three-dimensional network.

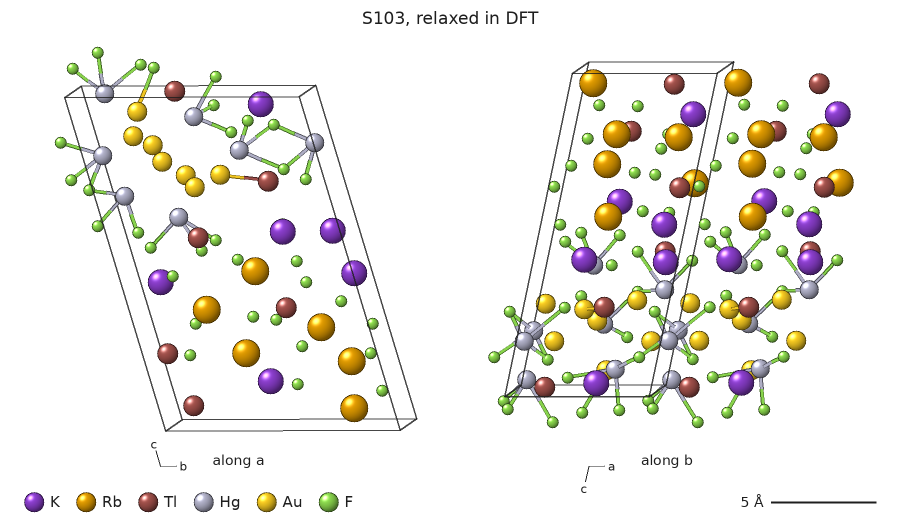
S103, relaxed in DFT, seen along a (left) and along b (right), with its conventional cell outlined. The bonds of Rb, K and Tl are left out.

Volume 19.08 Å³/atom. Energy +3.7 meV/atom above DFT's lowest, where the learned potential had +4.1 above its own lowest of these.
On the final k-mesh, 5×3×2, the largest force is 0.026 eV/Å.
It is a metal, with 0.056 states per eV and atom at the Fermi level, whose weight in the atoms' spheres is 27% Au d, 25% F p, 17% Tl s, 11% Hg s and 8% Au p.
The relaxation and the bands in r²SCAN+rVV10 took 10051 s on 60 CPU cores (AMD EPYC), not counting earlier runs of it.
The density of states per eV and atom, smeared by 0.1 eV, against the energy in eV from the Fermi level. An orbital's share counts only what lies in the atoms' spheres. Energies with no states are left out. Columns: total, F p, K d, Rb d, Au d, Hg d, Tl s.
-8.0: 0.07 0.00 0.00 0.00 0.01 0.02 0.00
-7.8: 0.16 0.01 0.00 0.00 0.01 0.08 0.00
-7.6: 0.20 0.02 0.00 0.00 0.02 0.09 0.00
-7.4: 0.41 0.06 0.00 0.00 0.04 0.17 0.03
-7.2: 0.56 0.07 0.00 0.00 0.05 0.30 0.02
-7.0: 0.66 0.07 0.00 0.00 0.06 0.38 0.02
-6.8: 0.91 0.10 0.00 0.00 0.06 0.54 0.03
-6.6: 1.21 0.15 0.00 0.00 0.06 0.70 0.06
-6.4: 0.87 0.07 0.00 0.00 0.04 0.57 0.02
-6.2: 0.71 0.06 0.00 0.00 0.04 0.47 0.02
-6.0: 0.57 0.07 0.00 0.00 0.04 0.32 0.03
-5.8: 0.42 0.07 0.00 0.00 0.07 0.15 0.02
-5.6: 0.45 0.08 0.00 0.00 0.13 0.10 0.01
-5.4: 0.46 0.10 0.00 0.00 0.13 0.08 0.00
-5.2: 0.43 0.12 0.00 0.00 0.14 0.05 0.00
-5.0: 0.66 0.26 0.00 0.00 0.17 0.05 0.00
-4.8: 0.61 0.20 0.00 0.00 0.20 0.05 0.00
-4.6: 0.75 0.31 0.00 0.00 0.21 0.04 0.00
-4.4: 0.90 0.41 0.00 0.00 0.22 0.03 0.00
-4.2: 0.97 0.45 0.00 0.00 0.23 0.05 0.00
-4.0: 1.15 0.60 0.00 0.00 0.23 0.05 0.00
-3.8: 1.44 0.84 0.00 0.00 0.23 0.04 0.00
-3.6: 1.74 1.07 0.00 0.00 0.24 0.05 0.00
-3.4: 2.05 1.29 0.00 0.00 0.26 0.06 0.00
-3.2: 2.04 1.27 0.00 0.00 0.30 0.07 0.00
-3.0: 1.72 1.02 0.00 0.00 0.31 0.07 0.00
-2.8: 1.49 0.87 0.00 0.00 0.28 0.07 0.00
-2.6: 1.37 0.78 0.00 0.00 0.27 0.07 0.00
-2.4: 0.74 0.37 0.00 0.00 0.20 0.06 0.00
-2.2: 0.42 0.16 0.00 0.00 0.15 0.04 0.00
-2.0: 0.23 0.07 0.00 0.00 0.10 0.02 0.00
-1.8: 0.16 0.04 0.00 0.00 0.06 0.01 0.01
-1.6: 0.15 0.04 0.00 0.00 0.04 0.01 0.02
-1.4: 0.14 0.04 0.00 0.00 0.04 0.01 0.02
-1.2: 0.11 0.02 0.00 0.00 0.02 0.00 0.01
-1.0: 0.08 0.02 0.00 0.00 0.02 0.00 0.01
-0.8: 0.06 0.01 0.00 0.00 0.01 0.00 0.01
-0.6: 0.10 0.02 0.00 0.00 0.02 0.00 0.01
-0.4: 0.12 0.02 0.00 0.00 0.03 0.00 0.01
-0.2: 0.05 0.01 0.00 0.00 0.01 0.00 0.01
0.0: 0.06 0.01 0.00 0.00 0.01 0.00 0.01
0.2: 0.05 0.01 0.00 0.00 0.01 0.00 0.01
1.0: 0.04 0.00 0.00 0.00 0.01 0.00 0.00
1.2: 0.09 0.01 0.00 0.00 0.01 0.00 0.01
1.4: 0.17 0.03 0.00 0.00 0.02 0.01 0.02
1.6: 0.16 0.03 0.00 0.00 0.01 0.00 0.03
1.8: 0.14 0.03 0.00 0.00 0.01 0.00 0.03
2.0: 0.13 0.02 0.00 0.00 0.01 0.00 0.03
2.2: 0.21 0.05 0.00 0.00 0.01 0.00 0.05
2.4: 0.20 0.04 0.00 0.00 0.01 0.00 0.04
2.6: 0.14 0.02 0.00 0.00 0.01 0.00 0.01
2.8: 0.15 0.02 0.00 0.00 0.01 0.00 0.01
3.0: 0.06 0.01 0.00 0.00 0.01 0.00 0.00
3.2: 0.03 0.00 0.00 0.00 0.00 0.00 0.00
3.4: 0.09 0.01 0.00 0.00 0.00 0.00 0.01
3.6: 0.13 0.01 0.00 0.00 0.01 0.00 0.01
3.8: 0.08 0.01 0.00 0.00 0.00 0.00 0.00
4.0: 0.10 0.01 0.00 0.00 0.00 0.00 0.00
4.2: 0.15 0.01 0.00 0.00 0.01 0.00 0.00
4.4: 0.18 0.02 0.00 0.00 0.01 0.00 0.01
4.6: 0.17 0.01 0.00 0.00 0.01 0.00 0.00
4.8: 0.18 0.01 0.00 0.00 0.01 0.00 0.00
5.0: 0.14 0.01 0.00 0.00 0.00 0.00 0.00
5.2: 0.16 0.01 0.00 0.00 0.00 0.00 0.00
5.4: 0.24 0.02 0.00 0.00 0.01 0.00 0.00
5.6: 0.26 0.02 0.00 0.00 0.01 0.00 0.00
5.8: 0.26 0.02 0.00 0.00 0.01 0.00 0.00
6.0: 0.26 0.02 0.00 0.00 0.01 0.00 0.00
6.2: 0.22 0.02 0.00 0.01 0.00 0.00 0.00
6.4: 0.29 0.02 0.01 0.01 0.01 0.00 0.00
6.6: 0.38 0.03 0.01 0.02 0.01 0.00 0.00
6.8: 0.32 0.02 0.01 0.02 0.01 0.00 0.00
7.0: 0.33 0.02 0.01 0.03 0.01 0.00 0.00
7.2: 0.41 0.03 0.01 0.03 0.01 0.00 0.00
7.4: 0.44 0.03 0.02 0.04 0.01 0.00 0.00
7.6: 0.42 0.03 0.02 0.04 0.01 0.00 0.00
7.8: 0.42 0.03 0.03 0.05 0.01 0.00 0.00
8.0: 0.45 0.03 0.03 0.05 0.01 0.00 0.00
8.2: 0.47 0.03 0.04 0.05 0.01 0.00 0.00
8.4: 0.47 0.03 0.05 0.05 0.01 0.00 0.00
8.6: 0.48 0.03 0.06 0.05 0.01 0.00 0.00
8.8: 0.47 0.03 0.05 0.05 0.01 0.00 0.00
9.0: 0.46 0.02 0.06 0.05 0.01 0.00 0.00
9.2: 0.48 0.02 0.07 0.06 0.01 0.00 0.00

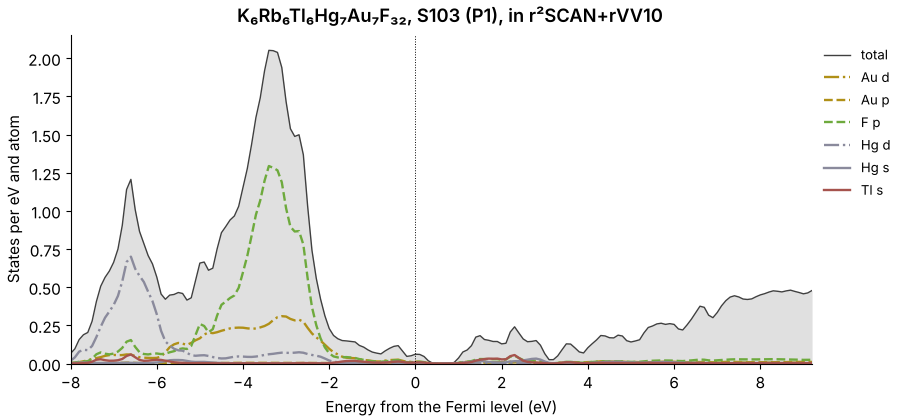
Density of states of S103, smeared by 0.1 eV. It is a metal. No bands along a path were calculated for this cell of 64 atoms.

S36, an ordered state, has 64 atoms in the cell that was calculated.
Its relaxation, from the learned potential's structure, with the volume in Å³/atom, the pressure in GPa, the largest force in eV/Å and the energy in meV/atom above the last step's:
19.170 +1.53 0.465 +5.71
19.170 +1.54 0.466 +5.71
18.790 +2.23 0.477 +6.37
19.160 +0.79 0.272 +2.62
19.060 +0.19 0.106 +1.35
19.067 +0.02 0.164 +1.19
19.067 +0.02 0.159 +1.19
19.427 -0.51 0.160 +1.68
19.123 -0.05 0.041 +0.93
19.105 +0.01 0.055 +0.84
19.105 +0.01 0.055 +0.84
18.726 +0.65 0.104 +1.47
19.059 -0.04 0.028 +0.77
18.951 +0.13 0.133 +0.89
18.951 +0.21 0.070 +0.76
18.989 +0.09 0.046 +0.67
19.000 -0.03 0.104 +0.60
19.013 -0.17 0.166 +0.48
19.018 -0.17 0.174 +0.37
19.018 -0.24 0.177 +0.37
18.640 +0.39 0.170 +0.64
18.887 +0.02 0.023 0.00
Relaxed:
P1; a 6.940, b 11.101, c 16.542, α 74.8, β 80.4, γ 83.4
K 0.848 0.735 0.727
K 0.430 0.157 0.931
K 0.660 0.714 0.411
K 0.179 0.881 0.444
K 0.336 0.959 0.790
K 0.709 0.989 0.540
Rb 0.340 0.497 0.849
Rb 0.486 0.347 0.613
Rb 0.940 0.760 0.953
Rb 0.987 0.556 0.555
Rb 0.375 0.816 0.034
Rb 0.885 0.370 0.793
Tl 0.404 0.681 0.639
Tl 0.800 0.051 0.785
Tl 0.182 0.723 0.264
Tl 0.869 0.407 0.009
Tl 0.196 0.101 0.583
Tl 0.775 0.611 0.179
Hg 0.860 0.307 0.432
Hg 0.722 0.947 0.169
Hg 0.936 0.093 0.020
Hg 0.362 0.337 0.392
Hg 0.247 0.072 0.190
Hg 0.376 0.481 0.075
Hg 0.582 0.083 0.324
Au 0.048 0.183 0.307
Au 0.422 0.524 0.245
Au 0.722 0.343 0.273
Au 0.412 0.279 0.213
Au 0.062 0.442 0.289
Au 0.073 0.336 0.140
Au 0.791 0.180 0.157
F 0.728 0.473 0.479
F 0.307 0.625 0.965
F 0.004 0.888 0.790
F 0.560 0.197 0.767
F 0.111 0.904 0.171
F 0.926 0.547 0.888
F 0.550 0.210 0.481
F 0.709 0.803 0.097
F 0.040 0.720 0.394
F 0.669 0.585 0.046
F 0.412 0.878 0.272
F 0.364 0.637 0.524
F 0.882 0.014 0.383
F 0.868 0.183 0.560
F 0.046 0.164 0.729
F 0.805 0.135 0.893
F 0.070 0.651 0.118
F 0.226 0.128 0.423
F 0.145 0.992 0.942
F 0.612 0.370 0.958
F 0.691 0.750 0.578
F 0.162 0.823 0.609
F 0.093 0.284 0.933
F 0.166 0.552 0.700
F 0.827 0.754 0.256
F 0.608 0.932 0.886
F 0.442 0.032 0.080
F 0.438 0.738 0.749
F 0.606 0.517 0.692
F 0.180 0.344 0.515
F 0.682 0.973 0.698
F 0.524 0.930 0.432
K has 6 or 7 F at 2.48–3.00 Å (uncounted ones from 3.04); Rb has 7 or 8 F at 2.64–3.27 Å; Tl has 4 or 6 F at 2.14–2.68 Å; Hg has 2 to 4 F at 2.13–2.58 Å; Au has 0 or 2 F at 2.28–2.37 Å; Tl–Au contacts of 2.66 Å.
By those neighbours, the K polyhedra share corners and edges with one another and form chains; the Rb polyhedra share corners, edges and faces with one another and form chains; the Tl polyhedra share corners with one another and form isolated groups; the Hg polyhedra share corners and edges with one another and form isolated groups; no two Au share an anion. All the bonds between cations and anions together form isolated groups and a three-dimensional network.

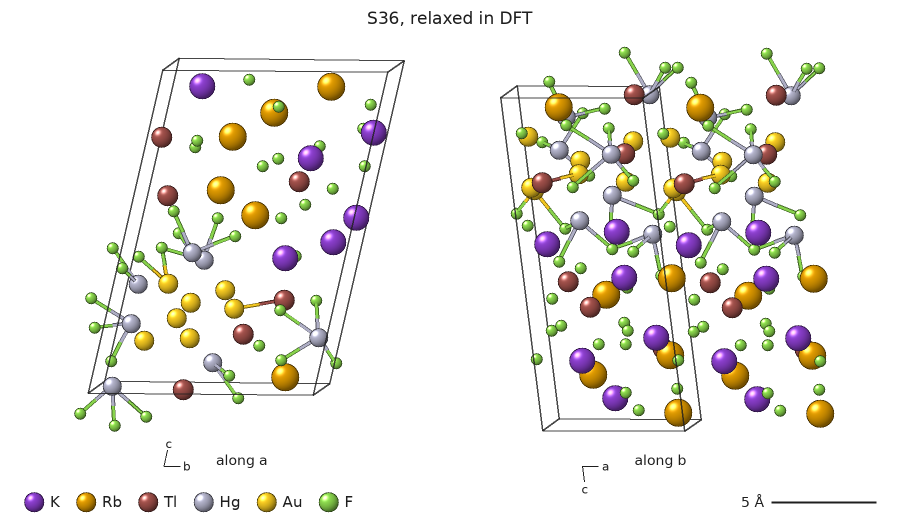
S36, relaxed in DFT, seen along a (left) and along b (right), with its conventional cell outlined. The bonds of Rb, K and Tl are left out.

Volume 18.89 Å³/atom. Energy +4.7 meV/atom above DFT's lowest, where the learned potential had +2.2 above its own lowest of these.
On the final k-mesh, 5×3×2, the largest force is 0.057 eV/Å.
It is a metal, with 0.060 states per eV and atom at the Fermi level, whose weight in the atoms' spheres is 27% Au d, 23% F p, 17% Hg s, 10% Au p and 8% Tl s.
The relaxation and the bands in r²SCAN+rVV10 took 8179 s on 60 CPU cores (AMD EPYC), not counting earlier runs of it.
The density of states per eV and atom, smeared by 0.1 eV, against the energy in eV from the Fermi level. An orbital's share counts only what lies in the atoms' spheres. Energies with no states are left out. Columns: total, F p, K d, Rb d, Au d, Hg d, Tl s.
-8.0: 0.04 0.00 0.00 0.00 0.00 0.01 0.00
-7.8: 0.04 0.00 0.00 0.00 0.00 0.01 0.00
-7.6: 0.13 0.01 0.00 0.00 0.01 0.04 0.01
-7.4: 0.29 0.02 0.00 0.00 0.03 0.12 0.01
-7.2: 0.53 0.05 0.00 0.00 0.06 0.28 0.01
-7.0: 0.68 0.07 0.00 0.00 0.06 0.38 0.02
-6.8: 0.92 0.12 0.00 0.00 0.05 0.52 0.04
-6.6: 0.96 0.12 0.00 0.00 0.05 0.57 0.04
-6.4: 1.01 0.12 0.00 0.00 0.05 0.61 0.04
-6.2: 0.82 0.07 0.00 0.00 0.04 0.56 0.01
-6.0: 0.51 0.04 0.00 0.00 0.03 0.34 0.01
-5.8: 0.51 0.06 0.00 0.00 0.07 0.26 0.01
-5.6: 0.44 0.07 0.00 0.00 0.11 0.13 0.01
-5.4: 0.42 0.08 0.00 0.00 0.11 0.09 0.01
-5.2: 0.50 0.11 0.00 0.00 0.16 0.08 0.01
-5.0: 0.52 0.13 0.00 0.00 0.19 0.06 0.01
-4.8: 0.45 0.13 0.00 0.00 0.16 0.04 0.00
-4.6: 0.70 0.24 0.00 0.00 0.23 0.05 0.00
-4.4: 1.05 0.50 0.00 0.00 0.23 0.05 0.00
-4.2: 0.95 0.46 0.00 0.00 0.21 0.04 0.00
-4.0: 0.85 0.38 0.00 0.00 0.23 0.04 0.00
-3.8: 1.01 0.47 0.00 0.00 0.26 0.04 0.00
-3.6: 1.38 0.77 0.00 0.00 0.25 0.05 0.00
-3.4: 2.05 1.29 0.00 0.00 0.26 0.05 0.00
-3.2: 2.25 1.45 0.01 0.00 0.28 0.06 0.00
-3.0: 2.26 1.49 0.01 0.00 0.28 0.07 0.00
-2.8: 1.87 1.20 0.00 0.00 0.25 0.08 0.00
-2.6: 1.44 0.89 0.00 0.00 0.20 0.08 0.00
-2.4: 0.82 0.40 0.00 0.00 0.21 0.07 0.00
-2.2: 0.42 0.13 0.00 0.00 0.19 0.04 0.00
-2.0: 0.22 0.06 0.00 0.00 0.11 0.02 0.00
-1.8: 0.22 0.06 0.00 0.00 0.08 0.02 0.01
-1.6: 0.20 0.06 0.00 0.00 0.06 0.01 0.02
-1.4: 0.14 0.04 0.00 0.00 0.03 0.01 0.02
-1.2: 0.16 0.05 0.00 0.00 0.03 0.00 0.03
-1.0: 0.14 0.04 0.00 0.00 0.04 0.00 0.02
-0.8: 0.15 0.03 0.00 0.00 0.04 0.00 0.01
-0.6: 0.07 0.01 0.00 0.00 0.02 0.00 0.01
-0.4: 0.06 0.01 0.00 0.00 0.02 0.00 0.00
-0.2: 0.08 0.01 0.00 0.00 0.02 0.00 0.01
0.0: 0.07 0.01 0.00 0.00 0.01 0.00 0.00
0.2: 0.02 0.00 0.00 0.00 0.00 0.00 0.00
0.4: 0.02 0.00 0.00 0.00 0.01 0.00 0.00
1.0: 0.06 0.01 0.00 0.00 0.01 0.00 0.00
1.2: 0.11 0.02 0.00 0.00 0.02 0.00 0.01
1.4: 0.08 0.01 0.00 0.00 0.01 0.00 0.01
1.6: 0.07 0.01 0.00 0.00 0.01 0.00 0.00
1.8: 0.10 0.01 0.00 0.00 0.01 0.00 0.01
2.0: 0.15 0.02 0.00 0.00 0.01 0.00 0.02
2.2: 0.20 0.04 0.00 0.00 0.01 0.00 0.04
2.4: 0.27 0.07 0.00 0.00 0.01 0.00 0.08
2.6: 0.16 0.03 0.00 0.00 0.01 0.00 0.03
2.8: 0.15 0.02 0.00 0.00 0.01 0.00 0.01
3.0: 0.10 0.01 0.00 0.00 0.01 0.00 0.01
3.2: 0.07 0.01 0.00 0.00 0.00 0.00 0.01
3.4: 0.06 0.01 0.00 0.00 0.00 0.00 0.00
3.6: 0.05 0.01 0.00 0.00 0.00 0.00 0.00
3.8: 0.07 0.01 0.00 0.00 0.00 0.00 0.00
4.0: 0.13 0.01 0.00 0.00 0.01 0.00 0.00
4.2: 0.09 0.01 0.00 0.00 0.00 0.00 0.00
4.4: 0.14 0.01 0.00 0.00 0.01 0.00 0.00
4.6: 0.23 0.02 0.00 0.00 0.01 0.00 0.00
4.8: 0.23 0.02 0.00 0.00 0.01 0.00 0.00
5.0: 0.16 0.01 0.00 0.00 0.01 0.00 0.00
5.2: 0.20 0.02 0.00 0.00 0.01 0.00 0.01
5.4: 0.22 0.02 0.00 0.00 0.01 0.00 0.01
5.6: 0.20 0.02 0.00 0.00 0.00 0.00 0.01
5.8: 0.26 0.02 0.00 0.00 0.01 0.00 0.01
6.0: 0.23 0.02 0.00 0.00 0.01 0.00 0.00
6.2: 0.24 0.02 0.00 0.01 0.01 0.00 0.00
6.4: 0.25 0.02 0.00 0.01 0.01 0.00 0.00
6.6: 0.28 0.02 0.01 0.01 0.01 0.00 0.00
6.8: 0.26 0.02 0.01 0.01 0.01 0.00 0.00
7.0: 0.32 0.02 0.01 0.02 0.01 0.00 0.00
7.2: 0.39 0.03 0.02 0.03 0.01 0.00 0.00
7.4: 0.41 0.03 0.02 0.03 0.01 0.00 0.00
7.6: 0.42 0.03 0.02 0.04 0.01 0.00 0.00
7.8: 0.38 0.02 0.03 0.04 0.00 0.00 0.00
8.0: 0.42 0.03 0.03 0.04 0.01 0.00 0.00
8.2: 0.45 0.03 0.04 0.04 0.01 0.00 0.00
8.4: 0.47 0.03 0.05 0.05 0.01 0.00 0.00
8.6: 0.47 0.03 0.05 0.05 0.01 0.00 0.00
8.8: 0.49 0.03 0.06 0.05 0.01 0.00 0.00
9.0: 0.53 0.03 0.07 0.06 0.01 0.00 0.00
9.2: 0.51 0.03 0.07 0.06 0.01 0.00 0.00
9.4: 0.49 0.03 0.07 0.06 0.01 0.00 0.00

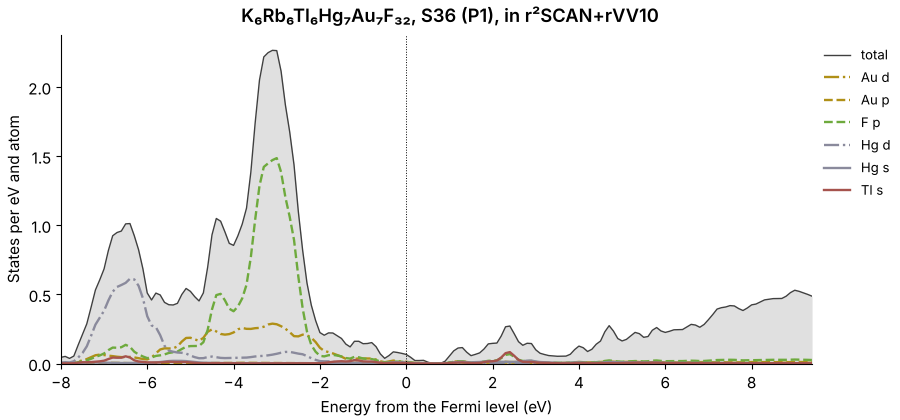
Density of states of S36, smeared by 0.1 eV. It is a metal. No bands along a path were calculated for this cell of 64 atoms.

S48, an ordered state, has 64 atoms in the cell that was calculated.
Its relaxation, from the learned potential's structure, with the volume in Å³/atom, the pressure in GPa, the largest force in eV/Å and the energy in meV/atom above the last step's:
19.184 +1.55 0.420 +4.25
19.570 +0.89 0.412 +5.03
19.191 +0.95 0.272 +1.66
19.172 +0.04 0.126 +0.30
19.235 0.00 0.095 +0.10
19.296 -0.02 0.053 +0.05
19.256 -0.01 0.024 0.00
Relaxed:
P1; a 6.969, b 11.132, c 16.770, α 73.6, β 82.1, γ 83.5
K 0.412 0.156 0.943
K 0.648 0.723 0.415
K 0.047 0.904 0.477
K 0.347 0.816 0.051
K 0.307 0.896 0.824
K 0.565 0.986 0.557
Rb 0.322 0.497 0.857
Rb 0.528 0.343 0.625
Rb 0.844 0.724 0.738
Rb 0.900 0.756 0.967
Rb 0.015 0.538 0.554
Rb 0.927 0.358 0.789
Tl 0.433 0.667 0.642
Tl 0.711 0.042 0.798
Tl 0.144 0.693 0.279
Tl 0.835 0.400 0.012
Tl 0.848 0.283 0.434
Tl 0.143 0.134 0.629
Hg 0.735 0.933 0.163
Hg 0.920 0.082 0.020
Hg 0.357 0.307 0.386
Hg 0.241 0.067 0.194
Hg 0.340 0.497 0.073
Hg 0.781 0.587 0.185
Hg 0.585 0.087 0.311
Au 0.049 0.176 0.307
Au 0.424 0.516 0.252
Au 0.724 0.334 0.269
Au 0.411 0.284 0.201
Au 0.063 0.436 0.285
Au 0.065 0.335 0.136
Au 0.790 0.173 0.152
F 0.535 0.230 0.492
F 0.288 0.652 0.963
F 0.957 0.906 0.801
F 0.435 0.153 0.789
F 0.423 0.021 0.088
F 0.913 0.541 0.895
F 0.890 0.106 0.531
F 0.667 0.780 0.113
F 0.044 0.733 0.400
F 0.642 0.574 0.048
F 0.481 0.913 0.276
F 0.403 0.603 0.536
F 0.717 0.956 0.412
F 0.114 0.317 0.490
F 0.830 0.195 0.701
F 0.784 0.134 0.890
F 0.066 0.660 0.123
F 0.154 0.329 0.655
F 0.127 0.972 0.954
F 0.583 0.362 0.962
F 0.712 0.748 0.577
F 0.271 0.842 0.591
F 0.069 0.269 0.945
F 0.169 0.572 0.703
F 0.127 0.884 0.192
F 0.576 0.915 0.911
F 0.822 0.741 0.265
F 0.437 0.719 0.757
F 0.631 0.511 0.704
F 0.747 0.455 0.469
F 0.615 0.955 0.711
F 0.282 0.084 0.404
K has 5 to 7 F at 2.48–2.97 Å (uncounted ones from 3.04); Rb has 7 or 8 F at 2.60–3.15 Å; Tl has 3 to 6 F at 2.14–2.68 Å; Hg has 2 to 4 F at 2.13–2.66 Å (uncounted ones from 2.70); Au has 0 or 1 F at 2.40 Å.
By those neighbours, the K polyhedra share corners, edges and faces with one another and form chains; the Rb polyhedra share corners, edges and faces with one another and form chains; the Tl polyhedra share corners and edges with one another and form isolated groups; the Hg polyhedra share corners and edges with one another and form isolated groups; no two Au share an anion. All the bonds between cations and anions together form isolated groups and a three-dimensional network.

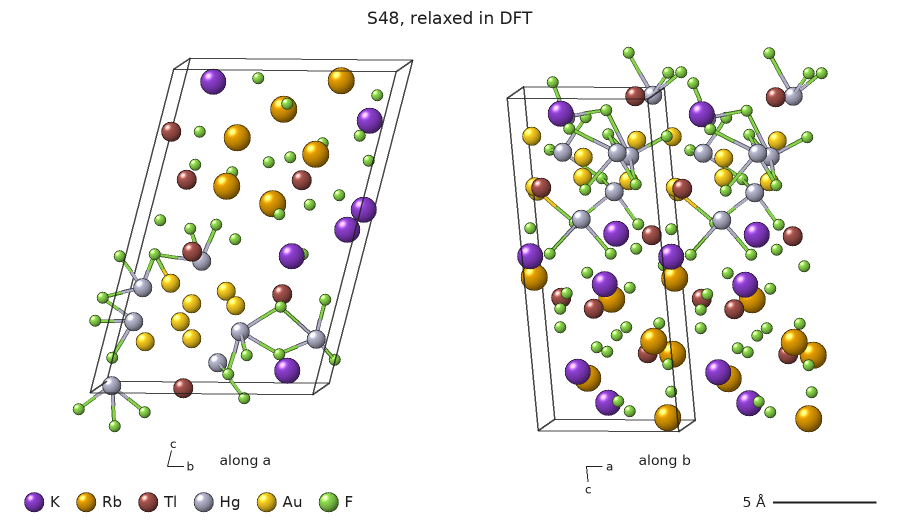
S48, relaxed in DFT, seen along a (left) and along b (right), with its conventional cell outlined. The bonds of Rb, K and Tl are left out.

Volume 19.26 Å³/atom. Energy +7.1 meV/atom above DFT's lowest, where the learned potential had +2.6 above its own lowest of these.
On the final k-mesh, 5×3×2, the largest force is 0.047 eV/Å.
It is a metal, with 0.071 states per eV and atom at the Fermi level, whose weight in the atoms' spheres is 26% Au d, 24% F p, 14% Tl s, 13% Hg s and 9% Au p.
The relaxation and the bands in r²SCAN+rVV10 took 29920 s on 60 CPU cores (AMD EPYC).
The density of states per eV and atom, smeared by 0.1 eV, against the energy in eV from the Fermi level. An orbital's share counts only what lies in the atoms' spheres. Energies with no states are left out. Columns: total, F p, K d, Rb d, Au d, Hg d, Tl s.
-8.0: 0.05 0.00 0.00 0.00 0.00 0.01 0.00
-7.8: 0.05 0.00 0.00 0.00 0.00 0.01 0.00
-7.6: 0.16 0.01 0.00 0.00 0.02 0.06 0.01
-7.4: 0.31 0.03 0.00 0.00 0.03 0.14 0.01
-7.2: 0.49 0.05 0.00 0.00 0.05 0.27 0.01
-7.0: 0.72 0.07 0.00 0.00 0.06 0.43 0.01
-6.8: 0.87 0.10 0.00 0.00 0.05 0.53 0.02
-6.6: 0.85 0.10 0.00 0.00 0.05 0.51 0.03
-6.4: 0.85 0.12 0.00 0.00 0.04 0.48 0.05
-6.2: 0.87 0.09 0.00 0.00 0.04 0.55 0.03
-6.0: 0.59 0.05 0.00 0.00 0.05 0.38 0.01
-5.8: 0.46 0.05 0.00 0.00 0.05 0.25 0.01
-5.6: 0.42 0.05 0.00 0.00 0.08 0.18 0.01
-5.4: 0.40 0.06 0.00 0.00 0.10 0.12 0.01
-5.2: 0.45 0.09 0.00 0.00 0.12 0.08 0.01
-5.0: 0.55 0.14 0.00 0.00 0.17 0.06 0.02
-4.8: 0.52 0.14 0.00 0.00 0.19 0.05 0.01
-4.6: 0.54 0.15 0.00 0.00 0.21 0.04 0.00
-4.4: 0.73 0.27 0.00 0.00 0.24 0.04 0.00
-4.2: 1.11 0.55 0.00 0.00 0.24 0.04 0.00
-4.0: 0.99 0.46 0.00 0.00 0.24 0.04 0.00
-3.8: 0.82 0.37 0.00 0.00 0.22 0.04 0.00
-3.6: 1.02 0.50 0.00 0.00 0.24 0.05 0.00
-3.4: 1.63 0.94 0.00 0.00 0.26 0.06 0.00
-3.2: 2.23 1.40 0.00 0.00 0.29 0.07 0.00
-3.0: 2.51 1.64 0.01 0.00 0.30 0.07 0.00
-2.8: 2.20 1.42 0.00 0.00 0.30 0.08 0.00
-2.6: 1.57 0.92 0.00 0.00 0.30 0.08 0.00
-2.4: 1.02 0.52 0.00 0.00 0.25 0.06 0.01
-2.2: 0.70 0.34 0.00 0.00 0.18 0.05 0.00
-2.0: 0.26 0.09 0.00 0.00 0.10 0.02 0.00
-1.8: 0.38 0.21 0.00 0.00 0.07 0.01 0.00
-1.6: 0.20 0.09 0.00 0.00 0.04 0.01 0.00
-1.4: 0.10 0.03 0.00 0.00 0.03 0.00 0.00
-1.2: 0.06 0.01 0.00 0.00 0.01 0.00 0.00
-1.0: 0.14 0.04 0.00 0.00 0.02 0.00 0.02
-0.8: 0.21 0.07 0.00 0.00 0.02 0.00 0.04
-0.6: 0.13 0.03 0.00 0.00 0.02 0.00 0.01
-0.4: 0.05 0.01 0.00 0.00 0.01 0.00 0.00
-0.2: 0.07 0.01 0.00 0.00 0.01 0.00 0.01
0.0: 0.09 0.02 0.00 0.00 0.02 0.00 0.01
0.2: 0.02 0.00 0.00 0.00 0.00 0.00 0.00
0.4: 0.02 0.00 0.00 0.00 0.00 0.00 0.00
0.8: 0.04 0.00 0.00 0.00 0.01 0.00 0.00
1.0: 0.05 0.01 0.00 0.00 0.01 0.00 0.00
1.2: 0.01 0.00 0.00 0.00 0.00 0.00 0.00
1.4: 0.06 0.01 0.00 0.00 0.01 0.00 0.00
1.6: 0.10 0.01 0.00 0.00 0.01 0.00 0.01
1.8: 0.09 0.01 0.00 0.00 0.01 0.00 0.01
2.0: 0.19 0.02 0.00 0.00 0.02 0.01 0.02
2.2: 0.12 0.02 0.00 0.00 0.01 0.00 0.01
2.4: 0.11 0.02 0.00 0.00 0.01 0.00 0.01
2.6: 0.28 0.05 0.00 0.00 0.02 0.01 0.06
2.8: 0.28 0.07 0.00 0.00 0.01 0.00 0.07
3.0: 0.13 0.02 0.00 0.00 0.01 0.00 0.02
3.2: 0.10 0.01 0.00 0.00 0.01 0.00 0.01
3.4: 0.04 0.00 0.00 0.00 0.00 0.00 0.00
3.6: 0.06 0.01 0.00 0.00 0.00 0.00 0.00
3.8: 0.07 0.01 0.00 0.00 0.00 0.00 0.00
4.0: 0.07 0.01 0.00 0.00 0.00 0.00 0.00
4.2: 0.10 0.01 0.00 0.00 0.00 0.00 0.00
4.4: 0.16 0.01 0.00 0.00 0.01 0.00 0.00
4.6: 0.15 0.01 0.00 0.00 0.01 0.00 0.00
4.8: 0.17 0.01 0.00 0.00 0.01 0.00 0.00
5.0: 0.16 0.01 0.00 0.00 0.01 0.00 0.00
5.2: 0.19 0.02 0.00 0.00 0.01 0.00 0.00
5.4: 0.27 0.02 0.00 0.00 0.01 0.00 0.01
5.6: 0.19 0.02 0.00 0.00 0.00 0.00 0.00
5.8: 0.22 0.02 0.00 0.00 0.01 0.00 0.01
6.0: 0.23 0.02 0.00 0.00 0.01 0.00 0.01
6.2: 0.24 0.02 0.00 0.00 0.01 0.00 0.00
6.4: 0.25 0.02 0.00 0.01 0.01 0.00 0.00
6.6: 0.27 0.02 0.00 0.01 0.01 0.00 0.00
6.8: 0.29 0.02 0.01 0.01 0.01 0.00 0.00
7.0: 0.26 0.02 0.01 0.01 0.01 0.00 0.00
7.2: 0.34 0.02 0.01 0.02 0.01 0.00 0.00
7.4: 0.37 0.02 0.01 0.02 0.01 0.00 0.00
7.6: 0.39 0.02 0.02 0.03 0.01 0.00 0.00
7.8: 0.39 0.02 0.02 0.03 0.01 0.00 0.00
8.0: 0.41 0.02 0.03 0.04 0.01 0.00 0.00
8.2: 0.46 0.03 0.03 0.05 0.01 0.00 0.00
8.4: 0.48 0.03 0.04 0.05 0.01 0.00 0.00
8.6: 0.46 0.03 0.04 0.05 0.01 0.00 0.00
8.8: 0.51 0.03 0.05 0.06 0.01 0.00 0.00
9.0: 0.55 0.03 0.07 0.06 0.01 0.00 0.00
9.2: 0.53 0.03 0.07 0.06 0.01 0.00 0.00
9.4: 0.51 0.03 0.08 0.05 0.01 0.00 0.00

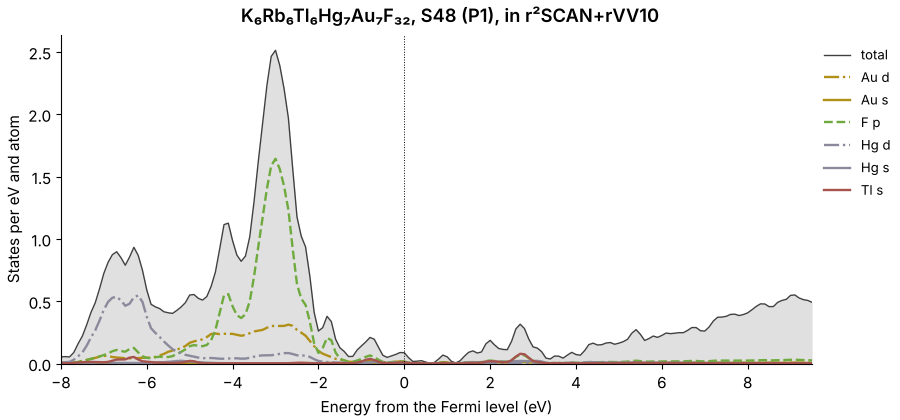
Density of states of S48, smeared by 0.1 eV. It is a metal. No bands along a path were calculated for this cell of 64 atoms.

S54, an ordered state of polymorph S48, has 64 atoms in the cell that was calculated.
Relaxed:
P1; a 6.979, b 11.142, c 16.782, α 73.5, β 82.5, γ 83.4
K 0.331 0.524 0.851
K 0.928 0.764 0.963
K 0.434 0.183 0.937
K 0.069 0.919 0.471
K 0.331 0.908 0.821
K 0.592 0.992 0.556
Rb 0.552 0.343 0.625
Rb 0.851 0.729 0.741
Rb 0.033 0.547 0.551
Rb 0.646 0.733 0.412
Rb 0.372 0.824 0.049
Rb 0.949 0.369 0.785
Tl 0.448 0.670 0.642
Tl 0.740 0.046 0.798
Tl 0.162 0.705 0.276
Tl 0.851 0.417 0.006
Tl 0.869 0.293 0.429
Tl 0.167 0.143 0.625
Hg 0.763 0.949 0.159
Hg 0.942 0.096 0.015
Hg 0.380 0.322 0.382
Hg 0.262 0.084 0.188
Hg 0.363 0.507 0.063
Hg 0.795 0.602 0.177
Hg 0.605 0.103 0.306
Au 0.068 0.191 0.301
Au 0.443 0.530 0.246
Au 0.744 0.350 0.264
Au 0.431 0.301 0.194
Au 0.083 0.449 0.280
Au 0.084 0.350 0.131
Au 0.808 0.191 0.145
F 0.767 0.459 0.469
F 0.296 0.661 0.954
F 0.981 0.906 0.802
F 0.460 0.153 0.790
F 0.148 0.899 0.191
F 0.944 0.557 0.892
F 0.557 0.237 0.487
F 0.723 0.800 0.100
F 0.073 0.744 0.397
F 0.660 0.593 0.039
F 0.175 0.337 0.651
F 0.418 0.593 0.542
F 0.739 0.975 0.407
F 0.913 0.117 0.527
F 0.860 0.198 0.701
F 0.797 0.148 0.888
F 0.085 0.658 0.116
F 0.301 0.099 0.396
F 0.131 0.983 0.947
F 0.595 0.392 0.950
F 0.728 0.748 0.579
F 0.307 0.847 0.577
F 0.086 0.285 0.941
F 0.180 0.583 0.705
F 0.844 0.754 0.258
F 0.615 0.913 0.908
F 0.445 0.043 0.082
F 0.446 0.731 0.753
F 0.631 0.512 0.711
F 0.137 0.326 0.485
F 0.642 0.965 0.709
F 0.505 0.929 0.269
K has 5 to 8 F at 2.50–2.96 Å (uncounted ones from 3.02); Rb has 7 or 8 F at 2.62–3.20 Å; Tl has 3 to 6 F at 2.14–2.66 Å; Hg has 2 to 4 F at 2.14–2.65 Å (uncounted ones from 2.66); Au has 0 to 4 F at 2.37–3.64 Å (uncounted ones from 3.38).
By those neighbours, the K polyhedra share corners and edges with one another and form sheets; the Rb polyhedra share corners, edges and faces with one another and form isolated groups and chains; the Tl polyhedra share corners and edges with one another and form isolated groups; the Hg polyhedra share corners and edges with one another and form isolated groups; no two Au share an anion. All the bonds between cations and anions together form isolated groups and a three-dimensional network.
Volume 19.32 Å³/atom. Energy +7.5 meV/atom above DFT's lowest, where the learned potential had +2.8 above its own lowest of these.
On the final k-mesh, 5×3×2, the largest force is 0.065 eV/Å.
It is a metal, with 0.071 states per eV and atom at the Fermi level, whose weight in the atoms' spheres is 27% Au d, 24% F p, 13% Hg s, 13% Tl s and 10% Au p.
The relaxation and the bands in r²SCAN+rVV10 took 25293 s on 60 CPU cores (AMD EPYC).

S57, an ordered state, has 64 atoms in the cell that was calculated.
Its relaxation, from the learned potential's structure, with the volume in Å³/atom, the pressure in GPa, the largest force in eV/Å and the energy in meV/atom above the last step's:
19.204 +1.55 0.438 +4.79
18.823 +2.17 0.439 +5.28
19.181 +0.96 0.273 +1.92
19.086 +0.32 0.148 +0.15
19.082 -0.01 0.212 -0.10
19.149 -0.20 0.088 -0.18
19.088 +0.04 0.093 -0.29
19.088 -0.02 0.106 +0.47
18.709 +0.61 0.105 +1.02
19.030 0.00 0.062 +0.18
18.979 +0.10 0.201 +0.20
19.027 +0.10 0.050 +0.07
19.059 -0.03 0.066 +0.07
19.046 +0.01 0.018 0.00
Relaxed:
P1; a 6.857, b 11.194, c 16.830, α 74.5, β 78.6, γ 84.4
K 0.424 0.154 0.931
K 0.618 0.980 0.544
K 0.685 0.693 0.418
K 0.209 0.879 0.451
K 0.364 0.818 0.037
K 0.357 0.947 0.789
Rb 0.344 0.502 0.860
Rb 0.448 0.342 0.650
Rb 0.876 0.709 0.740
Rb 0.918 0.746 0.972
Rb 0.050 0.538 0.552
Rb 0.051 0.078 0.586
Tl 0.455 0.677 0.644
Tl 0.816 0.031 0.799
Tl 0.184 0.726 0.263
Tl 0.839 0.392 0.018
Tl 0.746 0.343 0.444
Tl 0.900 0.349 0.810
Hg 0.719 0.926 0.173
Hg 0.928 0.077 0.025
Hg 0.284 0.314 0.393
Hg 0.246 0.075 0.178
Hg 0.326 0.492 0.087
Hg 0.771 0.587 0.192
Hg 0.564 0.082 0.318
Au 0.006 0.150 0.303
Au 0.391 0.516 0.252
Au 0.679 0.332 0.285
Au 0.379 0.279 0.217
Au 0.019 0.428 0.292
Au 0.044 0.322 0.146
Au 0.757 0.169 0.155
F 0.409 0.398 0.479
F 0.300 0.634 0.973
F 0.015 0.870 0.809
F 0.569 0.165 0.776
F 0.447 0.027 0.074
F 0.927 0.533 0.900
F 0.665 0.196 0.556
F 0.651 0.774 0.120
F 0.061 0.726 0.397
F 0.647 0.564 0.054
F 0.396 0.897 0.273
F 0.373 0.670 0.529
F 0.937 0.067 0.434
F 0.033 0.314 0.503
F 0.071 0.140 0.733
F 0.809 0.129 0.897
F 0.069 0.660 0.124
F 0.362 0.110 0.449
F 0.142 0.980 0.948
F 0.618 0.352 0.949
F 0.748 0.746 0.579
F 0.285 0.858 0.613
F 0.084 0.275 0.936
F 0.207 0.549 0.701
F 0.116 0.901 0.167
F 0.606 0.916 0.897
F 0.829 0.748 0.263
F 0.459 0.730 0.758
F 0.633 0.516 0.705
F 0.718 0.481 0.518
F 0.732 0.963 0.700
F 0.599 0.915 0.409
K has 5 to 7 F at 2.47–2.98 Å (uncounted ones from 2.97); Rb has 6 to 8 F at 2.62–3.10 Å; Tl has 4 or 6 F at 2.14–2.99 Å (uncounted ones from 2.90); Hg has 2 or 3 F at 2.10–2.57 Å; Au has 0 or 1 F at 2.14 Å; Tl–Au contacts of 2.65 Å.
By those neighbours, the K polyhedra share corners, edges and faces with one another and form chains; the Rb polyhedra share corners and edges with one another and form sheets; the Tl polyhedra share corners, edges and faces with one another and form isolated groups; the Hg polyhedra share corners and edges with one another and form isolated groups; no two Au share an anion. All the bonds between cations and anions together form isolated groups and a three-dimensional network.

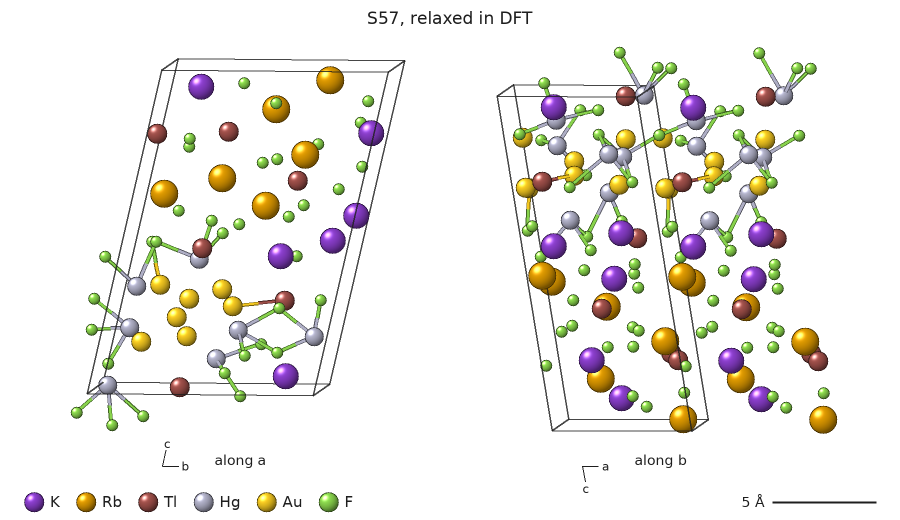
S57, relaxed in DFT, seen along a (left) and along b (right), with its conventional cell outlined. The bonds of Rb, K and Tl are left out.

Volume 19.05 Å³/atom. Energy +4.0 meV/atom above DFT's lowest, where the learned potential had +2.9 above its own lowest of these.
On the final k-mesh, 5×3×2, the largest force is 0.039 eV/Å.
It is a metal, with 0.039 states per eV and atom at the Fermi level, whose weight in the atoms' spheres is 26% Au d, 24% F p, 15% Tl s, 11% Hg s and 10% Au p.
The relaxation and the bands in r²SCAN+rVV10 took 27430 s on 60 CPU cores (AMD EPYC), not counting earlier runs of it.
The density of states per eV and atom, smeared by 0.1 eV, against the energy in eV from the Fermi level. An orbital's share counts only what lies in the atoms' spheres. Energies with no states are left out. Columns: total, F p, K d, Rb d, Au d, Hg d, Tl s.
-8.0: 0.05 0.00 0.00 0.00 0.00 0.01 0.00
-7.8: 0.06 0.00 0.00 0.00 0.00 0.02 0.00
-7.6: 0.24 0.02 0.00 0.00 0.02 0.11 0.01
-7.4: 0.42 0.03 0.00 0.00 0.04 0.23 0.01
-7.2: 0.57 0.05 0.00 0.00 0.05 0.33 0.01
-7.0: 0.89 0.11 0.00 0.00 0.06 0.51 0.03
-6.8: 0.93 0.11 0.00 0.00 0.05 0.56 0.03
-6.6: 0.88 0.13 0.00 0.00 0.04 0.49 0.05
-6.4: 0.85 0.08 0.00 0.00 0.04 0.56 0.02
-6.2: 0.64 0.05 0.00 0.00 0.04 0.43 0.02
-6.0: 0.59 0.06 0.00 0.00 0.05 0.34 0.02
-5.8: 0.44 0.06 0.00 0.00 0.08 0.18 0.01
-5.6: 0.43 0.08 0.00 0.00 0.10 0.10 0.02
-5.4: 0.50 0.10 0.00 0.00 0.13 0.10 0.02
-5.2: 0.47 0.11 0.00 0.00 0.15 0.07 0.01
-5.0: 0.48 0.12 0.00 0.00 0.18 0.05 0.00
-4.8: 0.49 0.14 0.00 0.00 0.19 0.04 0.00
-4.6: 0.74 0.32 0.00 0.00 0.19 0.03 0.00
-4.4: 1.02 0.48 0.00 0.00 0.24 0.04 0.00
-4.2: 0.91 0.39 0.00 0.00 0.25 0.04 0.00
-4.0: 0.83 0.35 0.00 0.00 0.24 0.04 0.00
-3.8: 1.14 0.57 0.00 0.00 0.25 0.05 0.00
-3.6: 1.66 0.98 0.00 0.00 0.25 0.05 0.00
-3.4: 2.11 1.33 0.00 0.00 0.27 0.06 0.00
-3.2: 2.35 1.53 0.01 0.00 0.29 0.07 0.00
-3.0: 2.22 1.45 0.00 0.00 0.27 0.07 0.00
-2.8: 1.83 1.16 0.00 0.00 0.26 0.08 0.00
-2.6: 1.21 0.68 0.00 0.00 0.25 0.08 0.00
-2.4: 0.66 0.27 0.00 0.00 0.23 0.06 0.00
-2.2: 0.42 0.14 0.00 0.00 0.17 0.04 0.00
-2.0: 0.21 0.06 0.00 0.00 0.08 0.01 0.01
-1.8: 0.21 0.07 0.00 0.00 0.04 0.01 0.03
-1.6: 0.16 0.04 0.00 0.00 0.04 0.01 0.01
-1.4: 0.16 0.04 0.00 0.00 0.04 0.01 0.01
-1.2: 0.12 0.03 0.00 0.00 0.02 0.01 0.01
-1.0: 0.03 0.01 0.00 0.00 0.01 0.00 0.00
-0.8: 0.09 0.02 0.00 0.00 0.02 0.00 0.01
-0.6: 0.14 0.03 0.00 0.00 0.03 0.00 0.01
-0.4: 0.09 0.02 0.00 0.00 0.02 0.00 0.01
-0.2: 0.04 0.01 0.00 0.00 0.01 0.00 0.01
0.0: 0.05 0.01 0.00 0.00 0.01 0.00 0.00
0.2: 0.02 0.00 0.00 0.00 0.00 0.00 0.00
0.4: 0.03 0.00 0.00 0.00 0.01 0.00 0.00
0.6: 0.03 0.00 0.00 0.00 0.01 0.00 0.00
0.8: 0.05 0.01 0.00 0.00 0.01 0.00 0.00
1.0: 0.02 0.00 0.00 0.00 0.00 0.00 0.00
1.2: 0.07 0.01 0.00 0.00 0.01 0.00 0.00
1.4: 0.10 0.01 0.00 0.00 0.01 0.00 0.01
1.6: 0.07 0.01 0.00 0.00 0.01 0.00 0.00
1.8: 0.13 0.02 0.00 0.00 0.01 0.00 0.01
2.0: 0.16 0.03 0.00 0.00 0.01 0.00 0.03
2.2: 0.25 0.06 0.00 0.00 0.01 0.00 0.06
2.4: 0.25 0.06 0.00 0.00 0.01 0.00 0.07
2.6: 0.11 0.02 0.00 0.00 0.01 0.00 0.01
2.8: 0.12 0.01 0.00 0.00 0.01 0.00 0.01
3.0: 0.10 0.01 0.00 0.00 0.01 0.00 0.01
3.2: 0.08 0.01 0.00 0.00 0.01 0.00 0.01
3.4: 0.04 0.00 0.00 0.00 0.00 0.00 0.00
3.6: 0.09 0.01 0.00 0.00 0.00 0.00 0.00
3.8: 0.11 0.01 0.00 0.00 0.01 0.00 0.00
4.0: 0.10 0.01 0.00 0.00 0.00 0.00 0.00
4.2: 0.19 0.01 0.00 0.00 0.01 0.00 0.00
4.4: 0.21 0.02 0.00 0.00 0.01 0.00 0.00
4.6: 0.20 0.02 0.00 0.00 0.01 0.00 0.00
4.8: 0.20 0.02 0.00 0.00 0.01 0.00 0.00
5.0: 0.19 0.02 0.00 0.00 0.01 0.00 0.00
5.2: 0.20 0.02 0.00 0.00 0.01 0.00 0.01
5.4: 0.20 0.02 0.00 0.00 0.00 0.00 0.01
5.6: 0.13 0.01 0.00 0.00 0.00 0.00 0.00
5.8: 0.22 0.02 0.00 0.00 0.01 0.00 0.00
6.0: 0.23 0.02 0.00 0.00 0.01 0.00 0.00
6.2: 0.24 0.02 0.00 0.01 0.01 0.00 0.00
6.4: 0.28 0.02 0.01 0.01 0.01 0.00 0.00
6.6: 0.30 0.02 0.01 0.01 0.01 0.00 0.00
6.8: 0.29 0.02 0.01 0.01 0.01 0.00 0.00
7.0: 0.32 0.02 0.01 0.02 0.01 0.00 0.00
7.2: 0.36 0.02 0.01 0.03 0.01 0.00 0.00
7.4: 0.38 0.03 0.01 0.03 0.01 0.00 0.00
7.6: 0.40 0.03 0.02 0.04 0.01 0.00 0.00
7.8: 0.41 0.03 0.02 0.04 0.01 0.00 0.00
8.0: 0.44 0.03 0.03 0.04 0.01 0.00 0.00
8.2: 0.45 0.03 0.04 0.05 0.01 0.00 0.00
8.4: 0.47 0.03 0.05 0.05 0.01 0.00 0.00
8.6: 0.53 0.03 0.06 0.05 0.01 0.00 0.00
8.8: 0.55 0.03 0.07 0.06 0.01 0.00 0.00
9.0: 0.48 0.03 0.07 0.06 0.01 0.00 0.00
9.2: 0.49 0.03 0.07 0.06 0.01 0.00 0.00

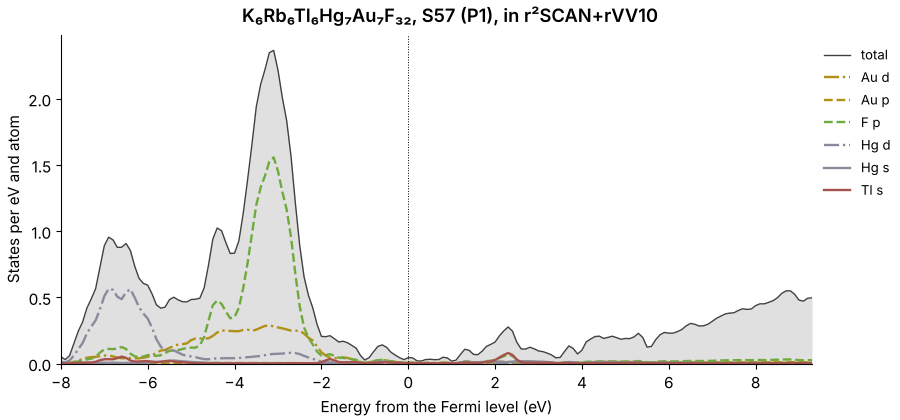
Density of states of S57, smeared by 0.1 eV. It is a metal. No bands along a path were calculated for this cell of 64 atoms.

S71, an ordered state of polymorph S48, has 64 atoms in the cell that was calculated.
Relaxed:
P1; a 6.951, b 11.169, c 16.740, α 73.1, β 82.1, γ 83.6
K 0.526 0.344 0.624
K 0.413 0.158 0.941
K 0.651 0.714 0.416
K 0.051 0.903 0.471
K 0.346 0.821 0.051
K 0.312 0.885 0.827
Rb 0.323 0.497 0.859
Rb 0.858 0.735 0.730
Rb 0.898 0.761 0.965
Rb 0.014 0.534 0.556
Rb 0.928 0.362 0.788
Rb 0.549 0.981 0.555
Tl 0.429 0.656 0.643
Tl 0.710 0.050 0.795
Tl 0.144 0.693 0.277
Tl 0.837 0.404 0.011
Tl 0.848 0.284 0.437
Tl 0.142 0.136 0.635
Hg 0.732 0.936 0.162
Hg 0.923 0.085 0.019
Hg 0.360 0.309 0.389
Hg 0.236 0.068 0.194
Hg 0.340 0.500 0.073
Hg 0.779 0.589 0.185
Hg 0.587 0.085 0.310
Au 0.055 0.179 0.308
Au 0.424 0.515 0.251
Au 0.723 0.333 0.271
Au 0.413 0.285 0.200
Au 0.061 0.437 0.287
Au 0.064 0.338 0.137
Au 0.792 0.176 0.151
F 0.535 0.237 0.498
F 0.289 0.657 0.961
F 0.960 0.916 0.798
F 0.436 0.160 0.786
F 0.419 0.027 0.088
F 0.911 0.546 0.893
F 0.897 0.100 0.526
F 0.668 0.783 0.112
F 0.049 0.728 0.400
F 0.644 0.576 0.048
F 0.475 0.912 0.275
F 0.402 0.592 0.537
F 0.725 0.947 0.405
F 0.114 0.314 0.493
F 0.821 0.205 0.694
F 0.785 0.139 0.888
F 0.065 0.661 0.122
F 0.169 0.329 0.657
F 0.126 0.976 0.953
F 0.585 0.362 0.963
F 0.707 0.736 0.576
F 0.241 0.823 0.597
F 0.070 0.274 0.944
F 0.163 0.566 0.707
F 0.128 0.885 0.189
F 0.576 0.922 0.911
F 0.821 0.744 0.264
F 0.449 0.716 0.753
F 0.619 0.496 0.704
F 0.748 0.452 0.474
F 0.612 0.956 0.715
F 0.294 0.084 0.407
K has 5 to 7 F at 2.48–3.01 Å; Rb has 7 or 8 F at 2.64–3.28 Å; Tl has 3 to 6 F at 2.14–2.62 Å; Hg has 2 to 4 F at 2.13–2.65 Å (uncounted ones from 2.68); Au has 0 or 1 F at 2.44 Å.
By those neighbours, the K polyhedra share corners, edges and faces with one another and form isolated groups; the Rb polyhedra share corners, edges and faces with one another and form chains; the Tl polyhedra share corners with one another and form isolated groups; the Hg polyhedra share corners and edges with one another and form isolated groups; no two Au share an anion. All the bonds between cations and anions together form isolated groups and a three-dimensional network.
Volume 19.19 Å³/atom. Energy +7.7 meV/atom above DFT's lowest, where the learned potential had +3.3 above its own lowest of these.
On the final k-mesh, 5×3×2, the largest force is 0.044 eV/Å.
It is a metal, with 0.069 states per eV and atom at the Fermi level, whose weight in the atoms' spheres is 26% Au d, 25% F p, 14% Tl s, 13% Hg s and 10% Au p.
The relaxation and the bands in r²SCAN+rVV10 took 10468 s on 60 CPU cores (AMD EPYC), not counting earlier runs of it.

S73, an ordered state, has 64 atoms in the cell that was calculated.
Its relaxation, from the learned potential's structure, with the volume in Å³/atom, the pressure in GPa, the largest force in eV/Å and the energy in meV/atom above the last step's:
19.224 +1.53 0.428 +4.64
19.224 +1.52 0.430 +4.63
19.611 +0.90 0.426 +5.20
19.217 +0.82 0.223 +1.48
19.234 +0.17 0.110 +0.29
19.222 -0.05 0.143 +0.15
19.231 -0.06 0.055 +0.04
19.231 0.00 0.026 0.00
Relaxed:
P1; a 6.885, b 11.253, c 17.054, α 71.4, β 79.8, γ 84.1
K 0.424 0.162 0.942
K 0.032 0.866 0.477
K 0.548 0.702 0.402
K 0.352 0.821 0.049
K 0.334 0.922 0.820
K 0.553 0.986 0.555
Rb 0.334 0.508 0.871
Rb 0.523 0.357 0.639
Rb 0.874 0.733 0.741
Rb 0.910 0.763 0.969
Rb 0.066 0.511 0.548
Rb 0.911 0.375 0.806
Tl 0.440 0.674 0.653
Tl 0.755 0.060 0.797
Tl 0.136 0.684 0.275
Tl 0.837 0.401 0.020
Tl 0.753 0.339 0.434
Tl 0.004 0.086 0.594
Hg 0.730 0.927 0.167
Hg 0.927 0.086 0.026
Hg 0.294 0.292 0.392
Hg 0.237 0.060 0.190
Hg 0.331 0.496 0.086
Hg 0.764 0.582 0.188
Hg 0.580 0.064 0.325
Au 0.018 0.145 0.307
Au 0.398 0.501 0.252
Au 0.691 0.319 0.280
Au 0.388 0.264 0.217
Au 0.027 0.421 0.288
Au 0.057 0.324 0.144
Au 0.773 0.167 0.160
F 0.421 0.387 0.472
F 0.296 0.655 0.971
F 0.988 0.917 0.799
F 0.473 0.166 0.788
F 0.122 0.880 0.187
F 0.922 0.549 0.902
F 0.675 0.196 0.556
F 0.660 0.779 0.117
F 0.144 0.712 0.399
F 0.645 0.573 0.051
F 0.459 0.908 0.275
F 0.405 0.607 0.554
F 0.898 0.097 0.440
F 0.040 0.300 0.499
F 0.899 0.220 0.703
F 0.804 0.139 0.893
F 0.057 0.660 0.125
F 0.331 0.079 0.443
F 0.140 0.986 0.955
F 0.609 0.359 0.960
F 0.724 0.762 0.595
F 0.238 0.832 0.605
F 0.082 0.277 0.949
F 0.189 0.550 0.717
F 0.812 0.734 0.272
F 0.599 0.925 0.907
F 0.431 0.022 0.086
F 0.437 0.738 0.759
F 0.628 0.516 0.719
F 0.761 0.502 0.476
F 0.669 0.979 0.707
F 0.679 0.904 0.418
K has 5 to 7 F at 2.46–2.90 Å; Rb has 5 to 8 F at 2.64–3.27 Å (uncounted ones from 3.31); Tl has 3 to 6 F at 2.12–2.82 Å (uncounted ones from 2.78); Hg has 3 or 4 F at 2.13–2.65 Å; Au has 0 or 1 F at 2.18 Å.
By those neighbours, the K polyhedra share corners, edges and faces with one another and form chains; the Rb polyhedra share corners, edges and faces with one another and form chains; the Tl polyhedra share edges with one another and form isolated groups; the Hg polyhedra share corners and edges with one another and form isolated groups and chains; no two Au share an anion. All the bonds between cations and anions together form isolated groups and a three-dimensional network.

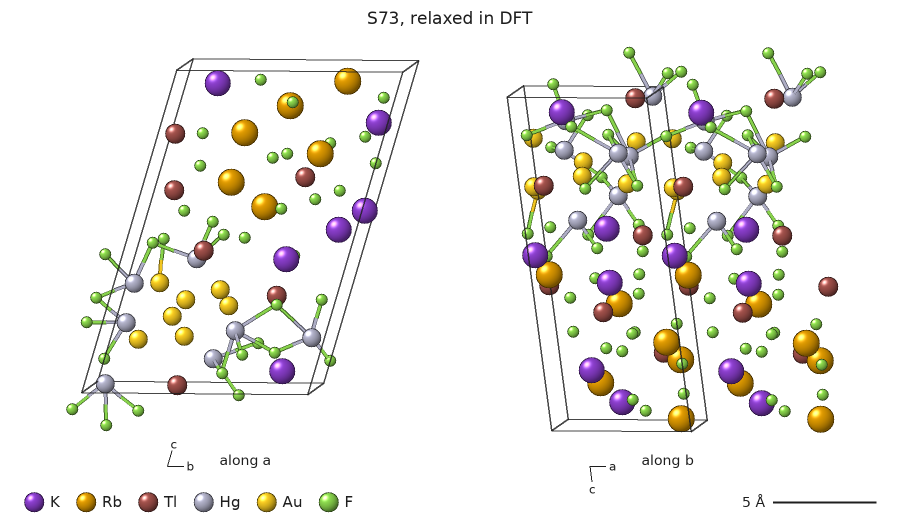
S73, relaxed in DFT, seen along a (left) and along b (right), with its conventional cell outlined. The bonds of Rb, K and Tl are left out.

Volume 19.23 Å³/atom. Energy +5.9 meV/atom above DFT's lowest, where the learned potential had +3.3 above its own lowest of these.
On the final k-mesh, 5×3×2, the largest force is 0.072 eV/Å.
It is a metal, with 0.050 states per eV and atom at the Fermi level, whose weight in the atoms' spheres is 26% Au d, 25% F p, 16% Tl s, 10% Hg s and 9% Au p.
The relaxation and the bands in r²SCAN+rVV10 took 38069 s on 60 CPU cores (AMD EPYC), not counting earlier runs of it.
The density of states per eV and atom, smeared by 0.1 eV, against the energy in eV from the Fermi level. An orbital's share counts only what lies in the atoms' spheres. Energies with no states are left out. Columns: total, F p, K d, Rb d, Au d, Hg d, Tl s.
-8.0: 0.05 0.00 0.00 0.00 0.00 0.01 0.00
-7.8: 0.04 0.00 0.00 0.00 0.00 0.01 0.00
-7.6: 0.20 0.01 0.00 0.00 0.02 0.08 0.01
-7.4: 0.39 0.03 0.00 0.00 0.04 0.20 0.01
-7.2: 0.56 0.06 0.00 0.00 0.05 0.31 0.02
-7.0: 0.91 0.12 0.00 0.00 0.07 0.49 0.04
-6.8: 0.94 0.12 0.00 0.00 0.06 0.54 0.04
-6.6: 0.96 0.13 0.00 0.00 0.04 0.54 0.05
-6.4: 0.84 0.06 0.00 0.00 0.04 0.58 0.01
-6.2: 0.69 0.05 0.00 0.00 0.04 0.47 0.02
-6.0: 0.51 0.05 0.00 0.00 0.05 0.30 0.01
-5.8: 0.51 0.08 0.00 0.00 0.09 0.21 0.01
-5.6: 0.44 0.08 0.00 0.00 0.10 0.12 0.02
-5.4: 0.50 0.10 0.00 0.00 0.13 0.10 0.01
-5.2: 0.44 0.11 0.00 0.00 0.14 0.06 0.01
-5.0: 0.50 0.14 0.00 0.00 0.17 0.05 0.01
-4.8: 0.55 0.18 0.00 0.00 0.19 0.04 0.00
-4.6: 0.93 0.43 0.00 0.00 0.22 0.04 0.00
-4.4: 0.97 0.44 0.00 0.00 0.24 0.04 0.00
-4.2: 0.78 0.32 0.00 0.00 0.22 0.04 0.00
-4.0: 0.84 0.36 0.00 0.00 0.24 0.04 0.00
-3.8: 1.28 0.68 0.00 0.00 0.26 0.04 0.00
-3.6: 1.90 1.17 0.00 0.00 0.25 0.05 0.00
-3.4: 2.14 1.36 0.00 0.00 0.26 0.06 0.00
-3.2: 2.35 1.53 0.00 0.00 0.30 0.07 0.00
-3.0: 2.13 1.38 0.00 0.00 0.29 0.08 0.00
-2.8: 1.66 1.01 0.00 0.00 0.26 0.09 0.00
-2.6: 1.08 0.58 0.00 0.00 0.24 0.07 0.00
-2.4: 0.61 0.23 0.00 0.00 0.23 0.06 0.00
-2.2: 0.37 0.10 0.00 0.00 0.19 0.04 0.00
-2.0: 0.20 0.05 0.00 0.00 0.09 0.02 0.00
-1.8: 0.20 0.06 0.00 0.00 0.05 0.01 0.02
-1.6: 0.17 0.05 0.00 0.00 0.03 0.01 0.02
-1.4: 0.17 0.04 0.00 0.00 0.04 0.01 0.02
-1.2: 0.11 0.02 0.00 0.00 0.02 0.01 0.01
-1.0: 0.02 0.00 0.00 0.00 0.00 0.00 0.00
-0.8: 0.08 0.02 0.00 0.00 0.02 0.00 0.00
-0.6: 0.13 0.03 0.00 0.00 0.03 0.00 0.01
-0.4: 0.09 0.02 0.00 0.00 0.02 0.00 0.01
-0.2: 0.06 0.01 0.00 0.00 0.01 0.00 0.01
0.0: 0.06 0.01 0.00 0.00 0.01 0.00 0.01
0.2: 0.02 0.00 0.00 0.00 0.00 0.00 0.00
0.4: 0.03 0.00 0.00 0.00 0.01 0.00 0.00
0.6: 0.03 0.00 0.00 0.00 0.01 0.00 0.00
0.8: 0.04 0.01 0.00 0.00 0.01 0.00 0.00
1.0: 0.02 0.00 0.00 0.00 0.00 0.00 0.00
1.2: 0.02 0.00 0.00 0.00 0.00 0.00 0.00
1.4: 0.11 0.01 0.00 0.00 0.01 0.00 0.01
1.6: 0.07 0.01 0.00 0.00 0.01 0.00 0.01
1.8: 0.15 0.02 0.00 0.00 0.01 0.00 0.02
2.0: 0.18 0.03 0.00 0.00 0.01 0.00 0.03
2.2: 0.22 0.04 0.00 0.00 0.01 0.00 0.05
2.4: 0.26 0.06 0.00 0.00 0.01 0.00 0.07
2.6: 0.15 0.03 0.00 0.00 0.01 0.00 0.02
2.8: 0.14 0.02 0.00 0.00 0.01 0.00 0.01
3.0: 0.10 0.01 0.00 0.00 0.01 0.00 0.01
3.2: 0.06 0.01 0.00 0.00 0.00 0.00 0.01
3.4: 0.02 0.00 0.00 0.00 0.00 0.00 0.00
3.6: 0.09 0.01 0.00 0.00 0.00 0.00 0.01
3.8: 0.13 0.01 0.00 0.00 0.01 0.00 0.00
4.0: 0.12 0.01 0.00 0.00 0.00 0.00 0.00
4.2: 0.20 0.02 0.00 0.00 0.01 0.00 0.00
4.4: 0.17 0.01 0.00 0.00 0.01 0.00 0.00
4.6: 0.18 0.01 0.00 0.00 0.01 0.00 0.00
4.8: 0.11 0.01 0.00 0.00 0.00 0.00 0.00
5.0: 0.17 0.01 0.00 0.00 0.01 0.00 0.00
5.2: 0.19 0.02 0.00 0.00 0.01 0.00 0.00
5.4: 0.24 0.02 0.00 0.00 0.01 0.00 0.01
5.6: 0.24 0.02 0.00 0.00 0.00 0.00 0.01
5.8: 0.24 0.02 0.00 0.00 0.01 0.00 0.00
6.0: 0.23 0.02 0.00 0.00 0.01 0.00 0.00
6.2: 0.24 0.02 0.00 0.01 0.01 0.00 0.00
6.4: 0.28 0.02 0.00 0.01 0.01 0.00 0.00
6.6: 0.30 0.02 0.01 0.02 0.01 0.00 0.00
6.8: 0.33 0.02 0.01 0.02 0.01 0.00 0.00
7.0: 0.38 0.02 0.01 0.03 0.01 0.00 0.00
7.2: 0.40 0.03 0.01 0.03 0.01 0.00 0.00
7.4: 0.44 0.03 0.02 0.04 0.01 0.00 0.00
7.6: 0.39 0.02 0.02 0.04 0.01 0.00 0.00
7.8: 0.42 0.03 0.03 0.04 0.01 0.00 0.00
8.0: 0.42 0.02 0.03 0.04 0.01 0.00 0.00
8.2: 0.44 0.03 0.04 0.05 0.01 0.00 0.00
8.4: 0.47 0.03 0.04 0.06 0.01 0.00 0.00
8.6: 0.49 0.03 0.05 0.06 0.01 0.00 0.00
8.8: 0.53 0.03 0.06 0.06 0.01 0.00 0.00
9.0: 0.53 0.03 0.07 0.07 0.01 0.00 0.00
9.2: 0.51 0.03 0.08 0.07 0.01 0.00 0.00

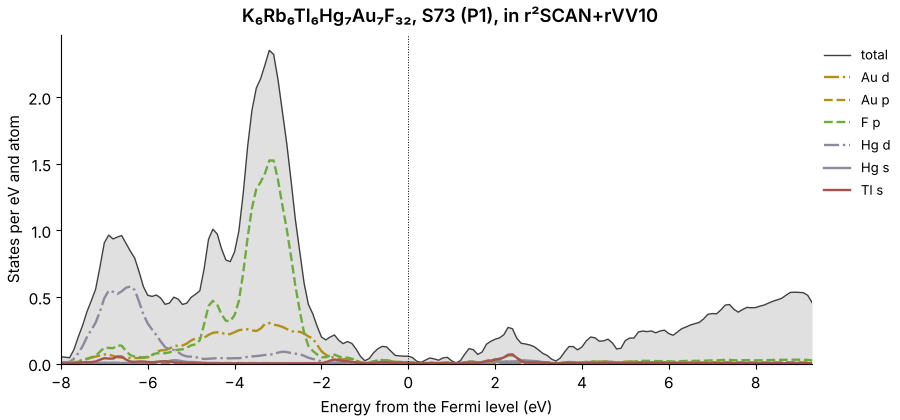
Density of states of S73, smeared by 0.1 eV. It is a metal. No bands along a path were calculated for this cell of 64 atoms.

S82, an ordered state, has 64 atoms in the cell that was calculated.
Its relaxation, from the learned potential's structure, with the volume in Å³/atom, the pressure in GPa, the largest force in eV/Å and the energy in meV/atom above the last step's:
18.791 +1.57 0.466 +3.32
18.791 +1.57 0.466 +3.32
19.169 +0.86 0.453 +3.93
18.775 +0.93 0.280 +0.41
18.839 -0.03 0.090 -1.12
18.862 -0.05 0.046 -1.24
18.862 -0.04 0.071 +0.12
19.241 -0.70 0.079 +0.88
18.864 +0.03 0.038 0.00
Relaxed:
P1; a 6.896, b 11.142, c 16.950, α 108.6, β 98.2, γ 95.6
K 0.043 0.680 0.552
K 0.544 0.882 0.591
K 0.390 0.162 0.964
K 0.920 0.818 0.193
K 0.375 0.288 0.180
K 0.570 0.458 0.444
Rb 0.361 0.649 0.145
Rb 0.387 0.048 0.359
Rb 0.952 0.540 0.281
Rb 0.946 0.283 0.052
Rb 0.979 0.917 0.436
Rb 0.454 0.899 0.043
Tl 0.483 0.708 0.361
Tl 0.798 0.140 0.216
Tl 0.094 0.024 0.704
Tl 0.867 0.582 0.992
Tl 0.772 0.223 0.576
Tl 0.028 0.325 0.422
Hg 0.705 0.898 0.832
Hg 0.947 0.897 0.977
Hg 0.303 0.296 0.621
Hg 0.211 0.738 0.794
Hg 0.356 0.439 0.932
Hg 0.776 0.229 0.832
Hg 0.585 0.594 0.678
Au 0.004 0.517 0.693
Au 0.399 0.227 0.765
Au 0.687 0.387 0.735
Au 0.392 0.516 0.789
Au 0.039 0.289 0.731
Au 0.067 0.540 0.863
Au 0.767 0.675 0.852
F 0.451 0.133 0.542
F 0.331 0.397 0.053
F 0.036 0.282 0.220
F 0.980 0.067 0.302
F 0.018 0.831 0.713
F 0.955 0.563 0.117
F 0.692 0.233 0.448
F 0.707 0.107 0.912
F 0.181 0.908 0.584
F 0.662 0.381 0.967
F 0.446 0.795 0.714
F 0.574 0.901 0.440
F 0.914 0.457 0.554
F 0.051 0.184 0.508
F 0.539 0.017 0.217
F 0.850 0.974 0.112
F 0.083 0.238 0.896
F 0.355 0.436 0.552
F 0.163 0.069 0.044
F 0.634 0.682 0.048
F 0.759 0.652 0.416
F 0.294 0.650 0.438
F 0.101 0.781 0.060
F 0.224 0.777 0.301
F 0.771 0.005 0.744
F 0.632 0.173 0.106
F 0.356 0.919 0.886
F 0.373 0.522 0.268
F 0.683 0.741 0.278
F 0.852 0.034 0.590
F 0.686 0.309 0.296
F 0.669 0.661 0.582
K has 6 or 7 F at 2.49–3.01 Å; Rb has 6 to 8 F at 2.69–3.22 Å; Tl has 4 or 6 F at 2.12–2.90 Å (uncounted ones from 2.84); Hg has 3 or 4 F at 2.12–2.71 Å; Au has 0 to 4 F at 2.21–3.59 Å (uncounted ones from 3.31).
By those neighbours, the K polyhedra share corners and faces with one another and form isolated groups and chains; the Rb polyhedra share corners, edges and faces with one another and form sheets; the Tl polyhedra share corners and edges with one another and form isolated groups; the Hg polyhedra share corners and edges with one another and form isolated groups and chains; no two Au share an anion. All the bonds between cations and anions together form isolated groups and a three-dimensional network.

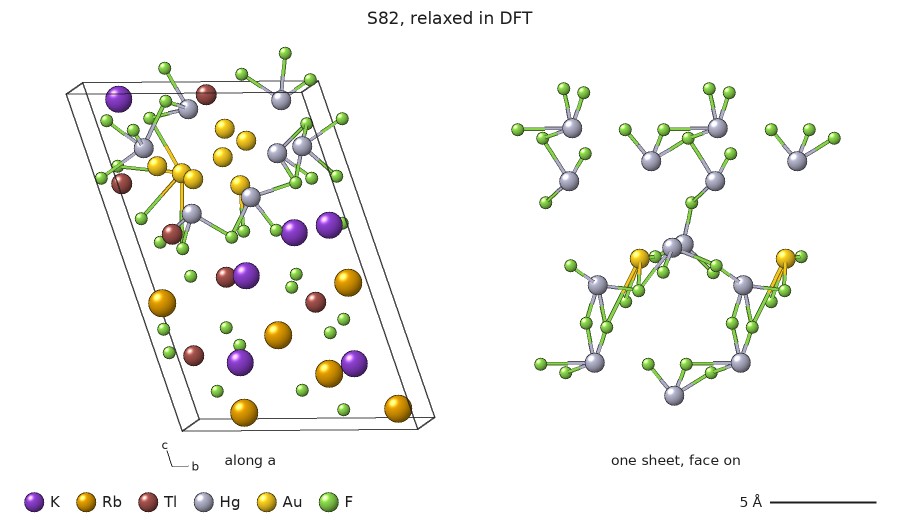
S82, relaxed in DFT, seen along a (left) and as one sheet, face on (right), with its conventional cell outlined. The bonds of Rb, K and Tl are left out.

Volume 18.86 Å³/atom. Energy +4.5 meV/atom above DFT's lowest, where the learned potential had +3.6 above its own lowest of these.
On the final k-mesh, 5×3×2, the largest force is 0.041 eV/Å.
It is a metal, with 0.082 states per eV and atom at the Fermi level, whose weight in the atoms' spheres is 26% F p, 25% Au d, 16% Tl s, 12% Hg s and 9% Au p.
The relaxation and the bands in r²SCAN+rVV10 took 23146 s on 16 CPU cores (Intel(R) Xeon(R) Processor), not counting earlier runs of it.
The density of states per eV and atom, smeared by 0.1 eV, against the energy in eV from the Fermi level. An orbital's share counts only what lies in the atoms' spheres. Energies with no states are left out. Columns: total, F p, K d, Rb d, Au d, Hg d, Tl s.
-8.0: 0.05 0.00 0.00 0.00 0.00 0.01 0.00
-7.8: 0.05 0.00 0.00 0.00 0.00 0.01 0.00
-7.6: 0.13 0.01 0.00 0.00 0.01 0.05 0.00
-7.4: 0.30 0.02 0.00 0.00 0.03 0.14 0.01
-7.2: 0.41 0.04 0.00 0.00 0.04 0.22 0.01
-7.0: 0.78 0.09 0.00 0.00 0.07 0.43 0.03
-6.8: 1.00 0.13 0.00 0.00 0.07 0.56 0.04
-6.6: 1.01 0.16 0.00 0.00 0.05 0.54 0.06
-6.4: 0.81 0.08 0.00 0.00 0.04 0.52 0.02
-6.2: 0.86 0.06 0.00 0.00 0.05 0.60 0.01
-6.0: 0.64 0.06 0.00 0.00 0.05 0.40 0.01
-5.8: 0.47 0.07 0.00 0.00 0.06 0.21 0.02
-5.6: 0.42 0.07 0.00 0.00 0.09 0.14 0.02
-5.4: 0.41 0.07 0.00 0.00 0.11 0.10 0.01
-5.2: 0.41 0.09 0.00 0.00 0.12 0.07 0.01
-5.0: 0.46 0.12 0.00 0.00 0.16 0.05 0.01
-4.8: 0.56 0.16 0.00 0.00 0.20 0.05 0.00
-4.6: 0.80 0.34 0.00 0.00 0.21 0.04 0.00
-4.4: 1.00 0.48 0.00 0.00 0.22 0.04 0.00
-4.2: 0.87 0.37 0.00 0.00 0.24 0.04 0.00
-4.0: 0.80 0.34 0.00 0.00 0.23 0.04 0.00
-3.8: 1.00 0.48 0.00 0.00 0.24 0.04 0.00
-3.6: 1.66 0.97 0.00 0.00 0.25 0.05 0.00
-3.4: 2.26 1.46 0.00 0.00 0.24 0.06 0.00
-3.2: 2.26 1.49 0.00 0.00 0.26 0.06 0.00
-3.0: 2.10 1.35 0.00 0.00 0.29 0.07 0.00
-2.8: 1.72 1.03 0.00 0.00 0.30 0.08 0.00
-2.6: 1.47 0.86 0.00 0.00 0.27 0.09 0.00
-2.4: 0.85 0.38 0.00 0.00 0.26 0.08 0.00
-2.2: 0.38 0.12 0.00 0.00 0.17 0.04 0.00
-2.0: 0.24 0.06 0.00 0.00 0.12 0.02 0.00
-1.8: 0.25 0.07 0.00 0.00 0.09 0.01 0.02
-1.6: 0.19 0.06 0.00 0.00 0.04 0.01 0.02
-1.4: 0.11 0.03 0.00 0.00 0.03 0.00 0.01
-1.2: 0.14 0.03 0.00 0.00 0.03 0.01 0.01
-1.0: 0.07 0.01 0.00 0.00 0.01 0.00 0.01
-0.8: 0.05 0.01 0.00 0.00 0.01 0.00 0.00
-0.6: 0.12 0.03 0.00 0.00 0.03 0.00 0.01
-0.4: 0.08 0.02 0.00 0.00 0.02 0.00 0.01
-0.2: 0.09 0.02 0.00 0.00 0.02 0.00 0.01
0.0: 0.10 0.02 0.00 0.00 0.02 0.00 0.01
0.2: 0.01 0.00 0.00 0.00 0.00 0.00 0.00
0.4: 0.02 0.00 0.00 0.00 0.00 0.00 0.00
0.6: 0.01 0.00 0.00 0.00 0.00 0.00 0.00
0.8: 0.03 0.00 0.00 0.00 0.01 0.00 0.00
1.0: 0.05 0.01 0.00 0.00 0.01 0.00 0.00
1.2: 0.02 0.00 0.00 0.00 0.00 0.00 0.00
1.4: 0.06 0.01 0.00 0.00 0.01 0.00 0.00
1.6: 0.09 0.01 0.00 0.00 0.01 0.00 0.01
1.8: 0.12 0.02 0.00 0.00 0.01 0.00 0.01
2.0: 0.18 0.03 0.00 0.00 0.02 0.01 0.03
2.2: 0.21 0.04 0.00 0.00 0.01 0.00 0.05
2.4: 0.28 0.07 0.00 0.00 0.01 0.00 0.08
2.6: 0.16 0.03 0.00 0.00 0.01 0.00 0.02
2.8: 0.13 0.02 0.00 0.00 0.01 0.00 0.01
3.0: 0.11 0.01 0.00 0.00 0.01 0.00 0.01
3.2: 0.09 0.01 0.00 0.00 0.01 0.00 0.01
3.4: 0.05 0.01 0.00 0.00 0.00 0.00 0.00
3.6: 0.05 0.00 0.00 0.00 0.00 0.00 0.00
3.8: 0.05 0.00 0.00 0.00 0.00 0.00 0.00
4.0: 0.11 0.01 0.00 0.00 0.00 0.00 0.00
4.2: 0.17 0.01 0.00 0.00 0.01 0.00 0.00
4.4: 0.20 0.02 0.00 0.00 0.01 0.00 0.00
4.6: 0.23 0.02 0.00 0.00 0.01 0.00 0.01
4.8: 0.15 0.01 0.00 0.00 0.01 0.00 0.00
5.0: 0.17 0.01 0.00 0.00 0.00 0.00 0.01
5.2: 0.23 0.02 0.00 0.00 0.01 0.00 0.01
5.4: 0.15 0.01 0.00 0.00 0.01 0.00 0.00
5.6: 0.19 0.01 0.00 0.00 0.01 0.00 0.00
5.8: 0.18 0.01 0.00 0.00 0.00 0.00 0.00
6.0: 0.26 0.02 0.00 0.01 0.01 0.00 0.01
6.2: 0.27 0.02 0.00 0.01 0.01 0.00 0.00
6.4: 0.23 0.02 0.00 0.01 0.01 0.00 0.00
6.6: 0.25 0.02 0.00 0.01 0.01 0.00 0.00
6.8: 0.26 0.02 0.01 0.01 0.01 0.00 0.00
7.0: 0.32 0.02 0.01 0.02 0.01 0.00 0.00
7.2: 0.36 0.02 0.01 0.02 0.01 0.00 0.00
7.4: 0.43 0.03 0.02 0.04 0.01 0.00 0.00
7.6: 0.44 0.03 0.02 0.04 0.01 0.00 0.00
7.8: 0.45 0.03 0.03 0.05 0.01 0.00 0.00
8.0: 0.47 0.03 0.03 0.05 0.01 0.00 0.00
8.2: 0.47 0.03 0.04 0.06 0.01 0.00 0.00
8.4: 0.49 0.03 0.05 0.06 0.01 0.00 0.00
8.6: 0.48 0.03 0.05 0.06 0.01 0.00 0.00
8.8: 0.50 0.03 0.06 0.06 0.01 0.00 0.00
9.0: 0.51 0.03 0.06 0.06 0.01 0.00 0.00
9.2: 0.53 0.03 0.07 0.07 0.01 0.00 0.00

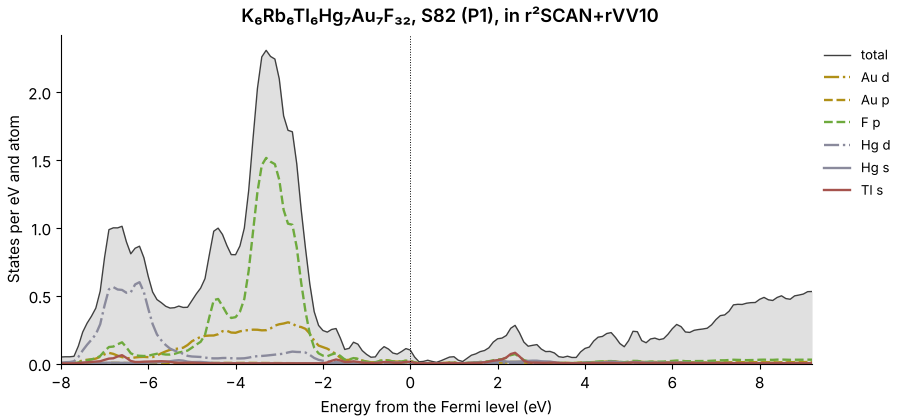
Density of states of S82, smeared by 0.1 eV. It is a metal. No bands along a path were calculated for this cell of 64 atoms.

S95, an ordered state, has 64 atoms in the cell that was calculated.
Its relaxation, from the learned potential's structure, with the volume in Å³/atom, the pressure in GPa, the largest force in eV/Å and the energy in meV/atom above the last step's:
19.303 +1.55 0.444 +5.21
18.919 +2.24 0.442 +5.84
19.278 +1.04 0.287 +2.57
19.216 +0.49 0.130 +0.86
19.155 +0.12 0.214 +0.31
19.175 -0.17 0.120 +0.10
19.186 -0.23 0.103 -0.12
19.104 -0.01 0.195 -0.29
19.104 -0.02 0.207 +0.50
18.724 +0.64 0.205 +1.03
19.051 +0.03 0.053 +0.13
19.054 +0.02 0.172 +0.09
19.083 +0.06 0.097 +0.10
19.054 +0.01 0.170 +0.09
18.676 +0.69 0.171 +0.85
19.049 -0.05 0.017 0.00
Relaxed:
P1; a 6.853, b 11.182, c 16.998, α 72.9, β 78.8, γ 83.6
K 0.526 0.337 0.650
K 0.405 0.166 0.935
K 0.183 0.877 0.456
K 0.353 0.817 0.040
K 0.337 0.906 0.811
K 0.592 0.981 0.546
Rb 0.888 0.721 0.736
Rb 0.910 0.757 0.962
Rb 0.058 0.527 0.548
Rb 0.029 0.071 0.592
Rb 0.628 0.677 0.400
Rb 0.915 0.368 0.800
Tl 0.340 0.501 0.865
Tl 0.459 0.669 0.645
Tl 0.745 0.050 0.793
Tl 0.185 0.719 0.265
Tl 0.842 0.399 0.017
Tl 0.753 0.341 0.440
Hg 0.719 0.922 0.167
Hg 0.905 0.078 0.022
Hg 0.292 0.312 0.390
Hg 0.249 0.070 0.180
Hg 0.329 0.490 0.079
Hg 0.772 0.581 0.182
Hg 0.566 0.076 0.322
Au 0.010 0.144 0.302
Au 0.390 0.512 0.243
Au 0.681 0.327 0.282
Au 0.379 0.274 0.216
Au 0.019 0.424 0.289
Au 0.046 0.322 0.144
Au 0.762 0.164 0.157
F 0.419 0.423 0.460
F 0.299 0.639 0.957
F 0.992 0.914 0.788
F 0.454 0.150 0.784
F 0.439 0.026 0.073
F 0.936 0.542 0.897
F 0.646 0.198 0.552
F 0.657 0.775 0.111
F 0.052 0.730 0.392
F 0.636 0.573 0.045
F 0.413 0.881 0.270
F 0.360 0.670 0.534
F 0.913 0.070 0.434
F 0.042 0.306 0.499
F 0.881 0.211 0.704
F 0.785 0.134 0.890
F 0.069 0.653 0.111
F 0.339 0.103 0.450
F 0.123 0.975 0.950
F 0.601 0.362 0.961
F 0.743 0.752 0.587
F 0.267 0.845 0.623
F 0.055 0.265 0.945
F 0.216 0.537 0.701
F 0.117 0.900 0.169
F 0.596 0.912 0.900
F 0.842 0.738 0.250
F 0.457 0.705 0.765
F 0.657 0.510 0.698
F 0.727 0.473 0.516
F 0.675 0.964 0.701
F 0.580 0.906 0.415
K has 5 to 7 F at 2.45–2.91 Å (uncounted ones from 2.96); Rb has 5 to 8 F at 2.61–3.25 Å (uncounted ones from 3.13); Tl has 4 or 6 F at 2.13–2.73 Å; Hg has 2 to 4 F at 2.09–2.70 Å (uncounted ones from 2.72); Au has 0 or 1 F at 2.14 Å; Tl–Au contacts of 2.65 Å.
By those neighbours, the K polyhedra share corners, edges and faces with one another and form chains; the Rb polyhedra share corners, edges and faces with one another and form sheets; the Tl polyhedra share corners with one another and form isolated groups and chains; the Hg polyhedra share corners and edges with one another and form isolated groups and chains; no two Au share an anion. All the bonds between cations and anions together form isolated groups and a three-dimensional network.

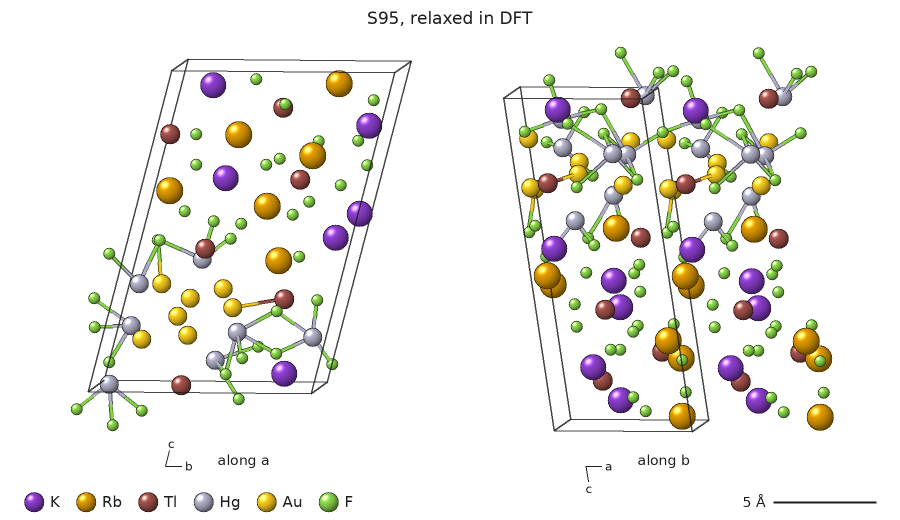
S95, relaxed in DFT, seen along a (left) and along b (right), with its conventional cell outlined. The bonds of Rb, K and Tl are left out.

Volume 19.05 Å³/atom. Energy +5.5 meV/atom above DFT's lowest, where the learned potential had +3.9 above its own lowest of these.
On the final k-mesh, 5×3×2, the largest force is 0.030 eV/Å.
It is a metal, with 0.040 states per eV and atom at the Fermi level, whose weight in the atoms' spheres is 26% Au d, 24% F p, 14% Tl s, 12% Hg s and 10% Au p.
The relaxation and the bands in r²SCAN+rVV10 took 19327 s on 60 CPU cores (Intel(R) Xeon(R) Processor), not counting earlier runs of it.
The density of states per eV and atom, smeared by 0.1 eV, against the energy in eV from the Fermi level. An orbital's share counts only what lies in the atoms' spheres. Energies with no states are left out. Columns: total, F p, K d, Rb d, Au d, Hg d, Tl s.
-8.0: 0.06 0.00 0.00 0.00 0.01 0.01 0.00
-7.8: 0.04 0.00 0.00 0.00 0.00 0.01 0.00
-7.6: 0.20 0.01 0.00 0.00 0.02 0.09 0.00
-7.4: 0.44 0.03 0.00 0.00 0.04 0.23 0.01
-7.2: 0.48 0.04 0.00 0.00 0.04 0.28 0.01
-7.0: 0.84 0.10 0.00 0.00 0.06 0.47 0.04
-6.8: 0.97 0.13 0.00 0.00 0.06 0.54 0.05
-6.6: 0.91 0.13 0.00 0.00 0.04 0.51 0.05
-6.4: 0.83 0.07 0.00 0.00 0.04 0.55 0.02
-6.2: 0.69 0.05 0.00 0.00 0.04 0.46 0.02
-6.0: 0.55 0.05 0.00 0.00 0.05 0.32 0.02
-5.8: 0.50 0.06 0.00 0.00 0.08 0.23 0.01
-5.6: 0.41 0.06 0.00 0.00 0.10 0.12 0.01
-5.4: 0.55 0.12 0.00 0.00 0.13 0.11 0.02
-5.2: 0.50 0.12 0.00 0.00 0.15 0.07 0.01
-5.0: 0.47 0.12 0.00 0.00 0.17 0.05 0.01
-4.8: 0.54 0.18 0.00 0.00 0.18 0.04 0.00
-4.6: 0.83 0.38 0.00 0.00 0.19 0.03 0.00
-4.4: 0.93 0.42 0.00 0.00 0.23 0.04 0.00
-4.2: 0.81 0.32 0.00 0.00 0.24 0.04 0.00
-4.0: 0.86 0.37 0.00 0.00 0.24 0.04 0.00
-3.8: 1.31 0.71 0.00 0.00 0.25 0.04 0.00
-3.6: 1.88 1.14 0.00 0.00 0.26 0.05 0.00
-3.4: 2.07 1.31 0.00 0.00 0.26 0.06 0.00
-3.2: 2.30 1.49 0.01 0.00 0.29 0.07 0.00
-3.0: 2.07 1.33 0.00 0.00 0.28 0.07 0.00
-2.8: 1.83 1.15 0.00 0.00 0.27 0.08 0.00
-2.6: 1.10 0.60 0.00 0.00 0.24 0.08 0.00
-2.4: 0.64 0.25 0.00 0.00 0.24 0.07 0.00
-2.2: 0.44 0.14 0.00 0.00 0.19 0.04 0.00
-2.0: 0.21 0.06 0.00 0.00 0.09 0.02 0.00
-1.8: 0.12 0.03 0.00 0.00 0.04 0.01 0.01
-1.6: 0.20 0.06 0.00 0.00 0.05 0.01 0.02
-1.4: 0.22 0.06 0.00 0.00 0.04 0.01 0.03
-1.2: 0.12 0.03 0.00 0.00 0.02 0.00 0.02
-1.0: 0.04 0.01 0.00 0.00 0.01 0.00 0.00
-0.8: 0.07 0.01 0.00 0.00 0.01 0.00 0.00
-0.6: 0.14 0.03 0.00 0.00 0.03 0.00 0.01
-0.4: 0.11 0.02 0.00 0.00 0.02 0.00 0.01
-0.2: 0.05 0.01 0.00 0.00 0.01 0.00 0.01
0.0: 0.05 0.01 0.00 0.00 0.01 0.00 0.00
0.2: 0.02 0.00 0.00 0.00 0.00 0.00 0.00
0.4: 0.03 0.00 0.00 0.00 0.01 0.00 0.00
0.6: 0.03 0.00 0.00 0.00 0.00 0.00 0.00
0.8: 0.04 0.00 0.00 0.00 0.01 0.00 0.00
1.0: 0.03 0.00 0.00 0.00 0.00 0.00 0.00
1.2: 0.06 0.01 0.00 0.00 0.01 0.00 0.00
1.4: 0.10 0.01 0.00 0.00 0.01 0.00 0.01
1.6: 0.06 0.01 0.00 0.00 0.01 0.00 0.00
1.8: 0.13 0.02 0.00 0.00 0.01 0.00 0.01
2.0: 0.18 0.03 0.00 0.00 0.01 0.00 0.03
2.2: 0.24 0.06 0.00 0.00 0.01 0.00 0.07
2.4: 0.21 0.05 0.00 0.00 0.01 0.00 0.05
2.6: 0.14 0.02 0.00 0.00 0.01 0.00 0.01
2.8: 0.13 0.02 0.00 0.00 0.01 0.00 0.01
3.0: 0.12 0.01 0.00 0.00 0.01 0.00 0.01
3.2: 0.07 0.01 0.00 0.00 0.01 0.00 0.01
3.4: 0.04 0.00 0.00 0.00 0.00 0.00 0.00
3.6: 0.08 0.01 0.00 0.00 0.00 0.00 0.00
3.8: 0.12 0.01 0.00 0.00 0.01 0.00 0.00
4.0: 0.07 0.01 0.00 0.00 0.00 0.00 0.00
4.2: 0.14 0.01 0.00 0.00 0.01 0.00 0.00
4.4: 0.17 0.01 0.00 0.00 0.01 0.00 0.00
4.6: 0.22 0.02 0.00 0.00 0.01 0.00 0.01
4.8: 0.20 0.02 0.00 0.00 0.01 0.00 0.01
5.0: 0.23 0.02 0.00 0.00 0.01 0.00 0.01
5.2: 0.26 0.02 0.00 0.00 0.01 0.00 0.01
5.4: 0.19 0.01 0.00 0.00 0.00 0.00 0.00
5.6: 0.19 0.01 0.00 0.00 0.00 0.00 0.00
5.8: 0.17 0.01 0.00 0.00 0.01 0.00 0.00
6.0: 0.19 0.01 0.00 0.00 0.01 0.00 0.00
6.2: 0.24 0.02 0.00 0.01 0.01 0.00 0.00
6.4: 0.27 0.02 0.01 0.01 0.01 0.00 0.00
6.6: 0.29 0.02 0.01 0.01 0.01 0.00 0.00
6.8: 0.33 0.02 0.01 0.01 0.01 0.00 0.00
7.0: 0.31 0.02 0.01 0.02 0.01 0.00 0.00
7.2: 0.37 0.02 0.02 0.03 0.01 0.00 0.00
7.4: 0.38 0.02 0.02 0.03 0.01 0.00 0.00
7.6: 0.39 0.02 0.02 0.04 0.01 0.00 0.00
7.8: 0.43 0.03 0.03 0.05 0.01 0.00 0.00
8.0: 0.48 0.03 0.04 0.05 0.01 0.00 0.00
8.2: 0.46 0.03 0.04 0.05 0.01 0.00 0.00
8.4: 0.46 0.03 0.05 0.05 0.01 0.00 0.00
8.6: 0.51 0.03 0.06 0.06 0.01 0.00 0.00
8.8: 0.53 0.03 0.07 0.06 0.01 0.00 0.00
9.0: 0.50 0.03 0.07 0.06 0.01 0.00 0.00
9.2: 0.49 0.03 0.07 0.06 0.01 0.00 0.00

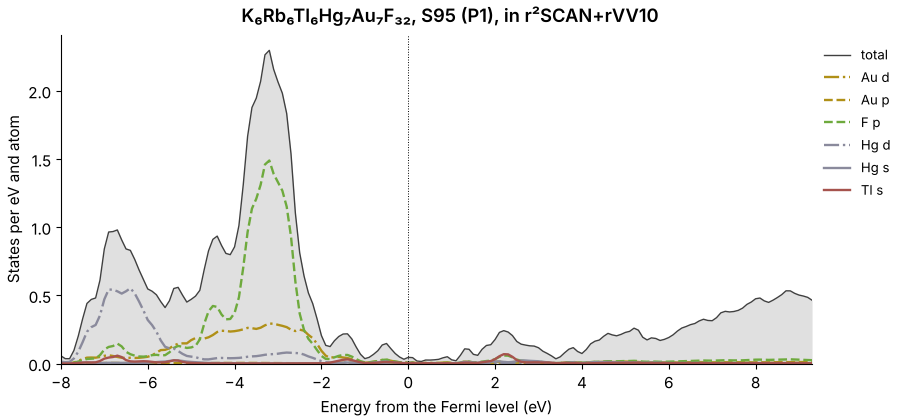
Density of states of S95, smeared by 0.1 eV. It is a metal. No bands along a path were calculated for this cell of 64 atoms.
